# The electronic structure of Ga3CoCl6, state by state

The nominal charges in Ga3CoCl6 are Ga +1, Co +3 and Cl -1. A search with a learned interatomic potential found its low states, of which a few were chosen to stand for the rest. The states were relaxed in DFT (VASP 6.6.1, r²SCAN+rVV10, PAW, a cutoff of 600 eV, no spin-orbit coupling and no U), keeping their symmetry. They were picked by the potential's energies, as the lowest states of the close polymorphs and of some unlike ones, with samples of the orderings, so some low states are left out. The relaxations used a coarser k-mesh than the final energies and bands. Spins started parallel, so other magnetic orders weren't tried here. A structure is given by its space group, its conventional cell in Å and degrees, and one atom of each site, with its Wyckoff position and fractional coordinates. Wave vectors and meshes refer to the primitive cell that was calculated, which isn't always the one printed. An atom's neighbours are those within 1.2 times the distance of its nearest, with each distance scaled by the two atoms' covalent radii, and any within the sum of those radii.

F1-1, one ordering of polymorph F1, has 40 atoms in the cell that was calculated.
Its relaxation, from the learned potential's structure, with the volume in Å³/atom, the pressure in GPa, the largest force in eV/Å and the energy in meV/atom above the last step's:
25.031 +0.12 0.293 +0.93
24.533 +0.52 0.308 +1.41
24.969 +0.06 0.132 -0.11
24.931 +0.02 0.252 -0.12
24.957 +0.08 0.132 -0.18
25.048 -0.05 0.186 0.00
The relaxation didn't finish. Its last structure:
P1; a 7.514, b 9.662, c 14.804, α 104.2, β 94.2, γ 104.5
Ga 0.976 0.465 0.169
Ga 0.308 0.884 0.122
Ga 0.308 0.515 0.035
Ga 0.980 0.246 0.964
Ga 0.965 0.513 0.869
Ga 0.690 0.401 0.991
Ga 0.094 0.712 0.624
Ga 0.050 0.629 0.403
Ga 0.241 0.428 0.526
Ga 0.883 0.380 0.621
Ga 0.886 0.296 0.390
Ga 0.702 0.562 0.499
Co 0.946 0.993 0.507
Co 0.002 0.491 0.021
Co 0.178 0.940 0.872
Co 0.975 0.500 0.511
Cl 0.851 0.253 0.224
Cl 0.019 0.737 0.088
Cl 0.649 0.162 0.889
Cl 0.394 0.924 0.988
Cl 0.161 0.162 0.850
Cl 0.511 0.531 0.924
Cl 0.924 0.741 0.841
Cl 0.501 0.751 0.149
Cl 0.986 0.056 0.022
Cl 0.702 0.400 0.745
Cl 0.460 0.353 0.088
Cl 0.240 0.567 0.287
Cl 0.978 0.912 0.648
Cl 0.662 0.768 0.456
Cl 0.339 0.074 0.235
Cl 0.167 0.878 0.433
Cl 0.236 0.211 0.565
Cl 0.436 0.383 0.406
Cl 0.859 0.051 0.364
Cl 0.328 0.835 0.749
Cl 0.758 0.127 0.591
Cl 0.821 0.605 0.270
Cl 0.516 0.588 0.623
Cl 0.144 0.447 0.753
Ga has 2 to 4 Cl at 2.11–2.51 Å; Co has 0 to 6 Cl at 2.26–2.55 Å; Ga–Co contacts of 2.23–2.32 Å.
By those neighbours, the Ga polyhedra share corners and edges with one another and form isolated groups; no two Co share an anion. All the bonds between cations and anions together form isolated groups and sheets.

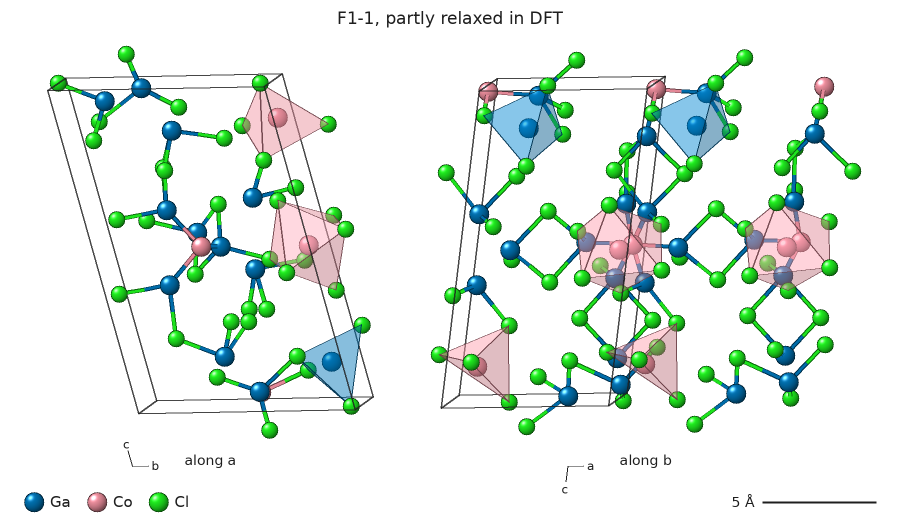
F1-1, partly relaxed in DFT, seen along a (left) and along b (right), with its conventional cell outlined. Polyhedra are drawn round Ga and Co where four to nine neighbours enclose it.

Volume 24.96 Å³/atom. Energy +14.1 meV/atom above DFT's lowest, where the learned potential had +2.5 above its own lowest of these.
On the final k-mesh, 2×2×1, the largest force is 0.053 eV/Å.
The gap is 1.46 eV, and direct.
The valence top lies at k = (0.000, 0.500, 0.000) in the calculated cell's axes in the down spin, and is 60% Co d, 16% Cl p, 15% Ga s, 4% Co p and 4% Ga p. Its inverse masses along x, y and z are 0.76, 0.03 and 0.00 per electron mass.
The conduction bottom lies at k = (0.000, 0.500, 0.000) in the calculated cell's axes in the down spin, and is 92% Co d and 6% Cl p. Its inverse masses along x, y and z are 0.06, 0.10 and 0.00 per electron mass.
The net moment's size is 6.00 μB for the 40 atoms, with Co 0.00 to 2.58 in the atoms' spheres.
The relaxation and the bands in r²SCAN+rVV10 took 16172 s on 60 CPU cores (Intel(R) Xeon(R) Processor), not counting earlier runs of it.
The density of states per eV and atom, smeared by 0.1 eV, against the energy in eV from the valence top. An orbital's share counts only what lies in the atoms' spheres. Energies with no states are left out. Columns: total, Cl p, Co d, Ga s, Ga p, up, down.
-7.8: 0.05 0.01 0.00 0.02 0.00 0.03 0.02
-7.6: 0.11 0.01 0.00 0.04 0.00 0.06 0.05
-7.4: 0.18 0.02 0.00 0.06 0.00 0.09 0.09
-7.2: 0.15 0.02 0.00 0.05 0.00 0.08 0.07
-7.0: 0.20 0.04 0.00 0.06 0.00 0.10 0.10
-6.8: 0.07 0.01 0.00 0.02 0.00 0.03 0.04
-6.6: 0.26 0.05 0.00 0.07 0.00 0.14 0.12
-6.4: 0.23 0.04 0.00 0.06 0.00 0.11 0.12
-6.2: 0.24 0.04 0.00 0.06 0.00 0.13 0.11
-6.0: 0.57 0.11 0.01 0.13 0.00 0.31 0.26
-5.8: 0.58 0.12 0.01 0.13 0.00 0.29 0.30
-5.6: 0.31 0.06 0.01 0.07 0.00 0.13 0.18
-5.4: 0.07 0.02 0.01 0.01 0.00 0.05 0.02
-5.2: 0.20 0.05 0.01 0.00 0.01 0.13 0.06
-5.0: 0.31 0.08 0.03 0.01 0.01 0.16 0.15
-4.8: 0.44 0.11 0.08 0.01 0.01 0.32 0.12
-4.6: 0.65 0.17 0.07 0.01 0.02 0.38 0.27
-4.4: 0.70 0.19 0.05 0.01 0.02 0.37 0.33
-4.2: 0.83 0.23 0.09 0.01 0.02 0.47 0.36
-4.0: 0.81 0.24 0.06 0.01 0.02 0.39 0.42
-3.8: 0.88 0.27 0.05 0.01 0.02 0.46 0.42
-3.6: 0.93 0.30 0.05 0.01 0.02 0.45 0.48
-3.4: 0.88 0.29 0.05 0.01 0.02 0.45 0.43
-3.2: 0.83 0.28 0.04 0.01 0.02 0.38 0.45
-3.0: 1.01 0.35 0.05 0.01 0.02 0.48 0.53
-2.8: 1.05 0.37 0.05 0.01 0.02 0.50 0.55
-2.6: 1.13 0.41 0.07 0.01 0.01 0.60 0.53
-2.4: 1.20 0.43 0.08 0.01 0.01 0.60 0.60
-2.2: 1.21 0.44 0.10 0.01 0.01 0.60 0.60
-2.0: 1.21 0.45 0.10 0.01 0.01 0.66 0.55
-1.8: 0.96 0.36 0.09 0.01 0.01 0.52 0.44
-1.6: 0.80 0.27 0.12 0.02 0.01 0.46 0.34
-1.4: 0.82 0.21 0.19 0.04 0.02 0.43 0.39
-1.2: 0.68 0.14 0.20 0.04 0.02 0.37 0.31
-1.0: 0.54 0.11 0.16 0.04 0.02 0.33 0.22
-0.8: 0.52 0.09 0.20 0.03 0.01 0.27 0.26
-0.6: 0.76 0.08 0.41 0.02 0.02 0.36 0.40
-0.4: 0.76 0.05 0.47 0.02 0.01 0.33 0.42
-0.2: 0.51 0.05 0.28 0.02 0.01 0.19 0.31
0.0: 0.33 0.03 0.16 0.02 0.01 0.15 0.17
0.2: 0.03 0.00 0.01 0.00 0.00 0.01 0.01
1.4: 0.12 0.00 0.09 0.00 0.00 0.00 0.12
1.6: 0.17 0.01 0.13 0.00 0.00 0.00 0.17
1.8: 0.08 0.00 0.06 0.00 0.00 0.00 0.08
2.0: 0.03 0.00 0.02 0.00 0.00 0.00 0.03
2.2: 0.10 0.01 0.07 0.00 0.00 0.00 0.10
2.4: 0.14 0.01 0.08 0.01 0.00 0.03 0.11
2.6: 0.40 0.04 0.19 0.07 0.00 0.14 0.26
2.8: 0.34 0.04 0.11 0.10 0.00 0.16 0.18
3.0: 0.19 0.02 0.05 0.06 0.00 0.09 0.10
3.2: 0.17 0.02 0.04 0.06 0.00 0.08 0.09
3.4: 0.12 0.01 0.02 0.01 0.01 0.06 0.06
3.6: 0.23 0.03 0.02 0.04 0.02 0.12 0.11
3.8: 0.33 0.04 0.03 0.06 0.03 0.17 0.17
4.0: 0.18 0.02 0.01 0.02 0.02 0.09 0.10
4.2: 0.18 0.01 0.01 0.02 0.02 0.09 0.09
4.4: 0.32 0.02 0.01 0.04 0.04 0.16 0.16
4.6: 0.46 0.04 0.02 0.06 0.06 0.24 0.23
4.8: 0.56 0.05 0.03 0.06 0.07 0.29 0.28
5.0: 0.46 0.04 0.02 0.05 0.06 0.23 0.24
5.2: 0.42 0.04 0.01 0.05 0.05 0.21 0.21
5.4: 0.30 0.03 0.01 0.03 0.04 0.14 0.16
5.6: 0.29 0.03 0.00 0.02 0.04 0.15 0.13
5.8: 0.33 0.03 0.00 0.01 0.04 0.19 0.14
6.0: 0.34 0.03 0.00 0.01 0.04 0.18 0.16
6.2: 0.41 0.03 0.00 0.01 0.04 0.20 0.21
6.4: 0.38 0.03 0.00 0.01 0.04 0.19 0.19
6.6: 0.35 0.02 0.00 0.01 0.04 0.17 0.18
6.8: 0.54 0.04 0.01 0.01 0.06 0.26 0.28
7.0: 0.50 0.03 0.00 0.01 0.05 0.24 0.26
7.2: 0.58 0.03 0.01 0.01 0.06 0.29 0.30
7.4: 0.52 0.03 0.01 0.01 0.05 0.27 0.25
7.6: 0.60 0.03 0.01 0.01 0.06 0.31 0.30
7.8: 0.66 0.04 0.01 0.01 0.07 0.33 0.33
8.0: 0.63 0.04 0.01 0.01 0.06 0.31 0.32
8.2: 0.62 0.04 0.01 0.00 0.06 0.30 0.31
8.4: 0.61 0.04 0.01 0.00 0.05 0.32 0.30
8.6: 0.72 0.04 0.01 0.01 0.06 0.37 0.35

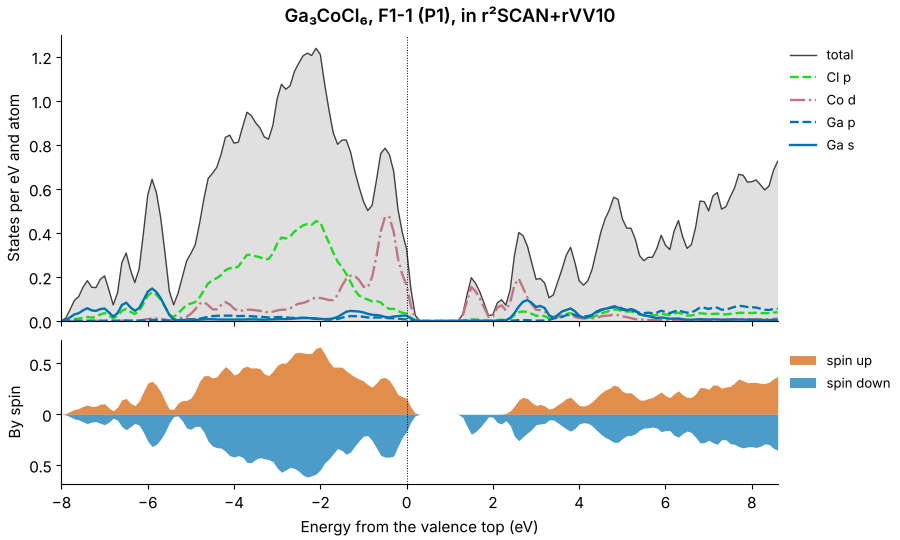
Density of states of F1-1, smeared by 0.1 eV. The gap on the k-mesh is 1.46 eV. The valence top has most weight on Co d, and the conduction bottom on Co d. No bands along a path were calculated for this cell of 40 atoms.

F1-SQS, a special quasirandom structure of polymorph F1, has 40 atoms in the cell that was calculated.
The relaxation didn't finish. Its last structure:
P1; a 7.512, b 9.832, c 15.126, α 103.3, β 94.2, γ 110.1
Ga 0.946 0.019 0.496
Ga 0.334 0.856 0.148
Ga 0.964 0.260 0.970
Ga 0.922 0.497 0.878
Ga 0.624 0.399 0.025
Ga 0.186 0.963 0.934
Ga 0.171 0.834 0.605
Ga 0.247 0.454 0.503
Ga 0.883 0.399 0.646
Ga 0.794 0.251 0.330
Ga 0.702 0.581 0.460
Ga 0.005 0.567 0.552
Co 0.930 0.451 0.179
Co 0.249 0.474 0.053
Co 0.955 0.491 0.031
Co 0.949 0.521 0.387
Cl 0.811 0.194 0.169
Cl 0.020 0.730 0.120
Cl 0.812 0.076 0.850
Cl 0.416 0.906 0.012
Cl 0.356 0.148 0.885
Cl 0.461 0.524 0.950
Cl 0.037 0.763 0.819
Cl 0.491 0.716 0.167
Cl 0.008 0.009 0.033
Cl 0.662 0.398 0.743
Cl 0.395 0.329 0.117
Cl 0.186 0.559 0.298
Cl 0.969 0.970 0.642
Cl 0.653 0.796 0.441
Cl 0.398 0.053 0.262
Cl 0.153 0.890 0.456
Cl 0.226 0.246 0.560
Cl 0.410 0.385 0.386
Cl 0.925 0.057 0.350
Cl 0.452 0.975 0.678
Cl 0.739 0.153 0.545
Cl 0.765 0.570 0.273
Cl 0.548 0.602 0.597
Cl 0.100 0.400 0.761
Ga has 0 to 6 Cl at 2.13–2.84 Å (uncounted ones from 2.86); Co has 1 to 3 Cl at 2.29–2.57 Å; Co–Co contacts of 2.28–2.38 Å; Ga–Co contacts of 2.27–2.32 Å.
By those neighbours, the Ga polyhedra share corners and edges with one another and form isolated groups and chains; the Co polyhedra share edges with one another and form isolated groups. All the bonds between cations and anions together form isolated groups and chains.
Volume 25.17 Å³/atom. Energy +129.6 meV/atom above DFT's lowest, where the learned potential had +137.2 above its own lowest of these.
On the final k-mesh, 2×2×1, the largest force is 0.078 eV/Å.
The gap is 0.95 eV, and direct.
The valence top lies at k = (0.500, 0.000, 0.000) in the calculated cell's axes in the down spin, and is 91% Co d and 5% Cl p. Its inverse masses along x, y and z are 0.00, 0.03 and -0.01 per electron mass.
The conduction bottom lies at k = (0.500, 0.000, 0.000) in the calculated cell's axes in the down spin, and is 91% Co d and 3% Cl p. Its inverse masses along x, y and z are 0.73, 0.07 and -0.06 per electron mass.
The net moment's size is 8.00 μB for the 40 atoms, with Co 1.31 to 2.27 and Ga -0.01 to 0.07 in the atoms' spheres.
The relaxation and the bands in r²SCAN+rVV10 took 9120 s on 60 CPU cores (Intel(R) Xeon(R) Processor), not counting earlier runs of it.

F2-1, one ordering of polymorph F2, has 40 atoms in the cell that was calculated.
Its relaxation, from the learned potential's structure, with the volume in Å³/atom, the pressure in GPa, the largest force in eV/Å and the energy in meV/atom above the last step's:
24.293 +0.05 0.306 +1.33
23.811 +0.49 0.324 +1.67
24.134 +0.04 0.054 +0.10
24.148 +0.01 0.034 0.00
Relaxed:
P1; a 7.521, b 9.332, c 15.166, α 103.0, β 92.5, γ 110.0
Ga 0.430 0.521 0.512
Ga 0.776 0.814 0.380
Ga 0.968 0.794 0.198
Ga 0.382 0.776 0.251
Ga 0.596 0.707 0.076
Ga 0.766 0.040 0.234
Ga 0.400 0.349 0.913
Ga 0.578 0.216 0.735
Ga 0.185 0.982 0.777
Ga 0.008 0.221 0.799
Ga 0.215 0.087 0.613
Ga 0.353 0.458 0.726
Co 0.677 0.383 0.310
Co 0.673 0.776 0.231
Co 0.010 0.031 0.010
Co 0.296 0.229 0.762
Cl 0.865 0.622 0.421
Cl 0.019 0.175 0.163
Cl 0.238 0.948 0.316
Cl 0.118 0.847 0.075
Cl 0.575 0.511 0.216
Cl 0.559 0.151 0.188
Cl 0.671 0.889 0.993
Cl 0.078 0.580 0.203
Cl 0.471 0.742 0.475
Cl 0.293 0.547 0.998
Cl 0.854 0.251 0.367
Cl 0.397 0.334 0.388
Cl 0.337 0.183 0.009
Cl 0.641 0.546 0.624
Cl 0.881 0.412 0.769
Cl 0.468 0.113 0.537
Cl 0.003 0.840 0.860
Cl 0.121 0.815 0.632
Cl 0.163 0.444 0.573
Cl 0.713 0.024 0.713
Cl 0.900 0.209 0.937
Cl 0.953 0.031 0.503
Cl 0.388 0.702 0.787
Cl 0.709 0.517 0.985
Ga has 1 to 4 Cl at 2.17–2.73 Å (uncounted ones from 2.62); Co has 0 to 6 Cl at 2.28–2.54 Å; Ga–Co contacts of 2.21–2.31 Å.
By those neighbours, the Ga polyhedra share corners and edges with one another and form isolated groups; the Co polyhedra share corners with one another and form isolated groups. All the bonds between cations and anions together form isolated groups and sheets.

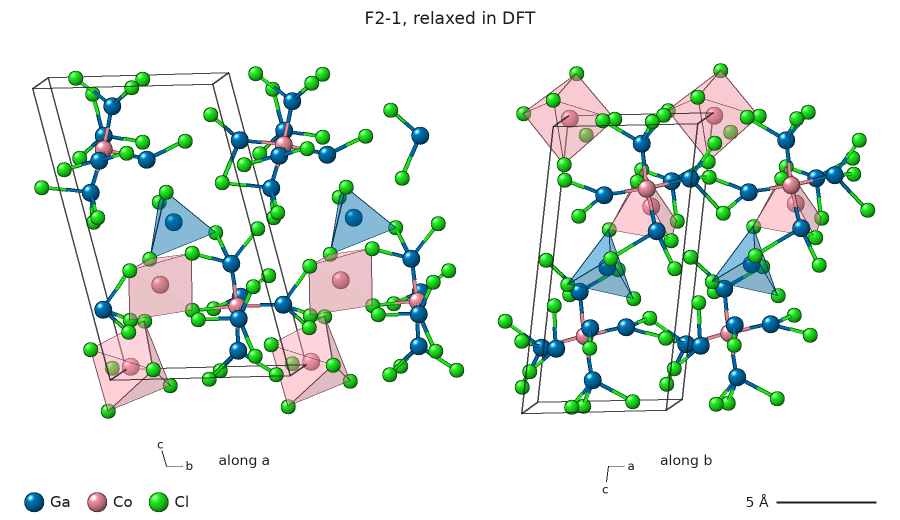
F2-1, relaxed in DFT, seen along a (left) and along b (right), with its conventional cell outlined. Polyhedra are drawn round Ga and Co where four to nine neighbours enclose it.

Volume 24.15 Å³/atom. Energy +13.7 meV/atom above DFT's lowest, where the learned potential had +3.7 above its own lowest of these.
On the final k-mesh, 4×3×2, the largest force is 0.034 eV/Å.
The gap is 1.39 eV, and direct to within 0.005 eV.
The valence top lies at k = (0.000, 0.000, 0.000) in the calculated cell's axes in the down spin, and is 76% Co d, 14% Cl p and 7% Ga s. Its inverse masses along x, y and z are 0.03, 0.08 and 0.01 per electron mass.
The conduction bottom lies at k = (0.500, 0.333, 0.000) in the calculated cell's axes in the down spin, and is 96% Co d and 3% Cl p. Its inverse masses along x, y and z are 0.03, 0.02 and 0.08 per electron mass.
The net moment's size is 6.00 μB for the 40 atoms, with Co 0.00 to 2.59 in the atoms' spheres.
The relaxation and the bands in r²SCAN+rVV10 took 27017 s on 16 CPU cores (AMD EPYC), not counting earlier runs of it.
The density of states per eV and atom, smeared by 0.1 eV, against the energy in eV from the valence top. An orbital's share counts only what lies in the atoms' spheres. Energies with no states are left out. Columns: total, Cl p, Co d, Ga s, Ga p, up, down.
-7.8: 0.06 0.01 0.00 0.02 0.00 0.03 0.03
-7.6: 0.15 0.01 0.00 0.05 0.00 0.08 0.08
-7.4: 0.16 0.02 0.00 0.05 0.00 0.08 0.08
-7.2: 0.19 0.03 0.00 0.06 0.00 0.10 0.10
-7.0: 0.17 0.03 0.00 0.05 0.00 0.08 0.09
-6.8: 0.02 0.00 0.00 0.01 0.00 0.01 0.01
-6.6: 0.19 0.03 0.00 0.05 0.00 0.10 0.09
-6.4: 0.35 0.06 0.00 0.10 0.00 0.18 0.17
-6.2: 0.47 0.09 0.00 0.12 0.00 0.24 0.23
-6.0: 0.50 0.10 0.01 0.12 0.00 0.26 0.24
-5.8: 0.40 0.08 0.01 0.09 0.00 0.18 0.21
-5.6: 0.26 0.05 0.00 0.06 0.00 0.13 0.13
-5.4: 0.08 0.02 0.00 0.02 0.00 0.04 0.04
-5.2: 0.14 0.04 0.01 0.00 0.00 0.11 0.03
-5.0: 0.34 0.09 0.03 0.01 0.01 0.21 0.13
-4.8: 0.53 0.14 0.05 0.01 0.02 0.31 0.22
-4.6: 0.77 0.21 0.09 0.01 0.03 0.43 0.33
-4.4: 0.74 0.20 0.09 0.01 0.02 0.44 0.31
-4.2: 0.84 0.24 0.08 0.01 0.03 0.46 0.38
-4.0: 0.81 0.24 0.06 0.01 0.02 0.43 0.39
-3.8: 0.75 0.23 0.04 0.01 0.02 0.36 0.39
-3.6: 0.77 0.25 0.04 0.01 0.02 0.38 0.39
-3.4: 0.89 0.29 0.04 0.01 0.02 0.43 0.46
-3.2: 1.06 0.36 0.05 0.01 0.02 0.53 0.53
-3.0: 1.14 0.40 0.06 0.01 0.02 0.57 0.57
-2.8: 1.19 0.43 0.06 0.01 0.02 0.60 0.59
-2.6: 1.23 0.45 0.07 0.01 0.01 0.61 0.62
-2.4: 1.24 0.46 0.08 0.01 0.01 0.61 0.63
-2.2: 1.16 0.43 0.10 0.01 0.01 0.59 0.57
-2.0: 0.94 0.34 0.09 0.01 0.01 0.50 0.43
-1.8: 0.95 0.33 0.13 0.02 0.01 0.52 0.43
-1.6: 0.95 0.29 0.19 0.03 0.01 0.51 0.44
-1.4: 0.64 0.15 0.19 0.04 0.02 0.36 0.28
-1.2: 0.44 0.08 0.12 0.04 0.02 0.22 0.21
-1.0: 0.63 0.12 0.17 0.06 0.02 0.39 0.24
-0.8: 0.63 0.10 0.23 0.04 0.02 0.39 0.24
-0.6: 0.89 0.07 0.54 0.03 0.02 0.38 0.51
-0.4: 0.68 0.06 0.39 0.03 0.01 0.23 0.45
-0.2: 0.31 0.03 0.17 0.02 0.01 0.10 0.21
0.0: 0.28 0.03 0.16 0.02 0.00 0.17 0.12
0.2: 0.02 0.00 0.01 0.00 0.00 0.01 0.01
1.2: 0.01 0.00 0.01 0.00 0.00 0.00 0.01
1.4: 0.13 0.00 0.11 0.00 0.00 0.00 0.13
1.6: 0.11 0.00 0.09 0.00 0.00 0.00 0.11
1.8: 0.10 0.00 0.08 0.00 0.00 0.00 0.10
2.0: 0.02 0.00 0.01 0.00 0.00 0.00 0.02
2.2: 0.07 0.01 0.05 0.01 0.00 0.00 0.07
2.4: 0.34 0.03 0.17 0.07 0.00 0.09 0.25
2.6: 0.43 0.05 0.16 0.14 0.01 0.19 0.24
2.8: 0.29 0.03 0.10 0.10 0.00 0.11 0.18
3.0: 0.21 0.03 0.06 0.09 0.00 0.09 0.12
3.2: 0.04 0.00 0.01 0.01 0.00 0.02 0.03
3.4: 0.21 0.02 0.02 0.06 0.02 0.11 0.09
3.6: 0.27 0.03 0.03 0.07 0.03 0.13 0.14
3.8: 0.23 0.03 0.02 0.09 0.02 0.11 0.12
4.0: 0.24 0.02 0.02 0.05 0.03 0.12 0.12
4.2: 0.34 0.03 0.02 0.07 0.04 0.17 0.17
4.4: 0.33 0.03 0.02 0.07 0.04 0.17 0.16
4.6: 0.46 0.04 0.02 0.11 0.05 0.23 0.22
4.8: 0.45 0.04 0.02 0.11 0.05 0.22 0.22
5.0: 0.44 0.04 0.02 0.11 0.05 0.22 0.22
5.2: 0.38 0.04 0.01 0.09 0.05 0.19 0.19
5.4: 0.21 0.02 0.01 0.04 0.03 0.11 0.10
5.6: 0.25 0.02 0.01 0.02 0.03 0.14 0.10
5.8: 0.46 0.03 0.01 0.04 0.06 0.23 0.23
6.0: 0.41 0.03 0.01 0.03 0.05 0.21 0.20
6.2: 0.39 0.03 0.00 0.03 0.05 0.20 0.19
6.4: 0.40 0.03 0.00 0.02 0.05 0.19 0.20
6.6: 0.49 0.04 0.00 0.02 0.05 0.24 0.25
6.8: 0.47 0.04 0.00 0.02 0.05 0.23 0.24
7.0: 0.42 0.03 0.01 0.01 0.05 0.20 0.22
7.2: 0.50 0.03 0.01 0.01 0.06 0.25 0.25
7.4: 0.50 0.03 0.01 0.01 0.05 0.25 0.25
7.6: 0.57 0.03 0.01 0.01 0.06 0.28 0.29

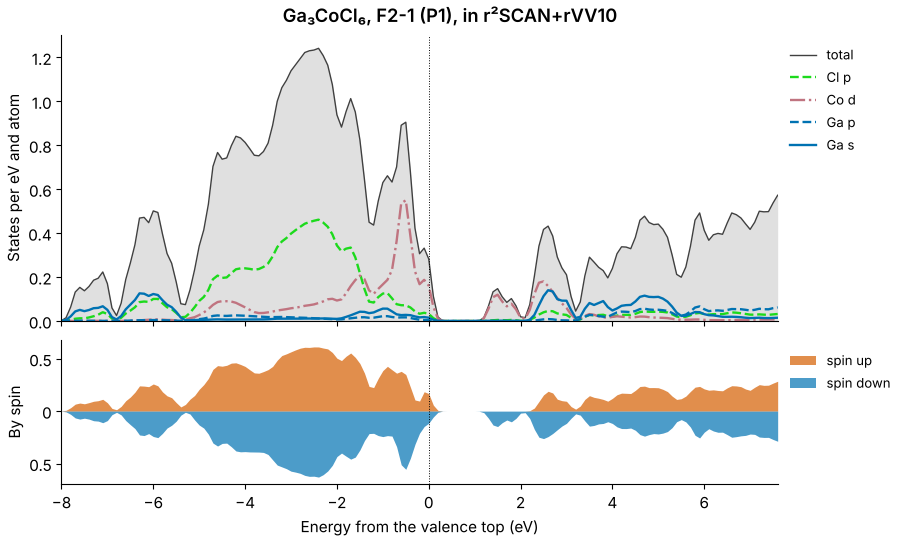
Density of states of F2-1, smeared by 0.1 eV. The gap on the k-mesh is 1.39 eV. The valence top has most weight on Co d, and the conduction bottom on Co d. No bands along a path were calculated for this cell of 40 atoms.

F3-1, one ordering of polymorph S8, has 40 atoms in the cell that was calculated.
Its relaxation, from the learned potential's structure, with the volume in Å³/atom, the pressure in GPa, the largest force in eV/Å and the energy in meV/atom above the last step's:
25.566 +0.06 0.284 +1.04
25.058 +0.50 0.301 +1.35
25.428 +0.07 0.148 +0.08
25.429 +0.03 0.090 +0.03
25.431 -0.03 0.013 0.00
Relaxed:
P1; a 10.472, b 10.709, c 11.147, α 106.4, β 103.0, γ 113.4
Ga 0.625 0.728 0.679
Ga 0.150 0.571 0.917
Ga 0.046 0.626 0.411
Ga 0.631 0.531 0.085
Ga 0.073 0.157 0.586
Ga 0.914 0.475 0.088
Ga 0.259 0.309 0.909
Ga 0.035 0.423 0.589
Ga 0.829 0.770 0.403
Ga 0.710 0.386 0.270
Ga 0.375 0.528 0.781
Ga 0.917 0.253 0.779
Co 0.851 0.597 0.245
Co 0.138 0.373 0.759
Co 0.375 0.068 0.117
Co 0.223 0.943 0.356
Cl 0.417 0.993 0.290
Cl 0.844 0.870 0.830
Cl 0.683 0.093 0.658
Cl 0.985 0.798 0.202
Cl 0.529 0.489 0.652
Cl 0.602 0.149 0.091
Cl 0.490 0.322 0.303
Cl 0.447 0.761 0.736
Cl 0.228 0.159 0.464
Cl 0.904 0.248 0.993
Cl 0.281 0.837 0.494
Cl 0.205 0.119 0.984
Cl 0.789 0.290 0.432
Cl 0.601 0.687 0.980
Cl 0.605 0.719 0.475
Cl 0.246 0.816 0.946
Cl 0.034 0.649 0.627
Cl 0.414 0.500 0.130
Cl 0.034 0.941 0.620
Cl 0.180 0.612 0.141
Cl 0.839 0.990 0.390
Cl 0.875 0.506 0.880
Cl 0.483 0.308 0.881
Cl 0.137 0.456 0.419
Ga has 2 to 4 Cl at 2.11–2.58 Å; Co has 0 to 5 Cl at 2.23–2.50 Å; Ga–Co contacts of 2.26–2.29 Å.
By those neighbours, the Ga polyhedra share corners and edges with one another and form isolated groups; the Co polyhedra share corners with one another and form isolated groups. All the bonds between cations and anions together form isolated groups and sheets.

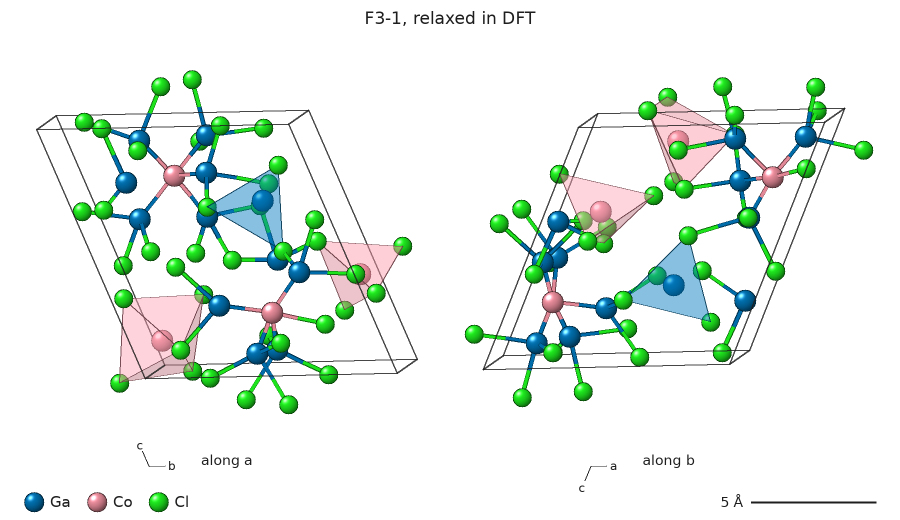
F3-1, relaxed in DFT, seen along a (left) and along b (right), with its conventional cell outlined. Polyhedra are drawn round Ga and Co where four to nine neighbours enclose it.

Volume 25.43 Å³/atom. Energy +16.5 meV/atom above DFT's lowest, where the learned potential had +7.7 above its own lowest of these.
On the final k-mesh, 3×3×3, the largest force is 0.013 eV/Å.
The gap is 1.46 eV, and the smallest direct one 1.50 eV.
The valence top lies at k = (-0.333, -0.333, 0.333) in the calculated cell's axes in the up spin, and is 68% Co d, 14% Cl p, 11% Ga s and 3% Co p. Its inverse masses along x, y and z are 0.08, 0.04 and 0.14 per electron mass.
The conduction bottom lies at k = (0.000, 0.000, 0.000) in the calculated cell's axes in the down spin, and is 94% Co d and 4% Cl p. Its inverse masses along x, y and z are 0.03, -0.01 and 0.10 per electron mass.
The net moment's size is 6.00 μB for the 40 atoms, with Cl 0.00 to 0.09 and Co 0.02 to 2.56 in the atoms' spheres.
The relaxation and the bands in r²SCAN+rVV10 took 27337 s on 16 CPU cores (AMD EPYC).
The density of states per eV and atom, smeared by 0.1 eV, against the energy in eV from the valence top. An orbital's share counts only what lies in the atoms' spheres. Energies with no states are left out. Columns: total, Cl p, Co d, Ga s, Ga p, up, down.
-7.8: 0.09 0.01 0.00 0.03 0.00 0.05 0.04
-7.6: 0.15 0.01 0.00 0.05 0.00 0.07 0.08
-7.4: 0.09 0.01 0.00 0.03 0.00 0.04 0.04
-7.2: 0.17 0.02 0.00 0.05 0.00 0.08 0.09
-7.0: 0.21 0.04 0.00 0.06 0.00 0.10 0.10
-6.8: 0.07 0.01 0.00 0.02 0.00 0.03 0.03
-6.6: 0.27 0.05 0.00 0.08 0.00 0.15 0.13
-6.4: 0.38 0.07 0.00 0.10 0.00 0.19 0.19
-6.2: 0.51 0.10 0.00 0.13 0.00 0.26 0.25
-6.0: 0.40 0.08 0.00 0.10 0.00 0.19 0.21
-5.8: 0.45 0.09 0.01 0.10 0.00 0.23 0.21
-5.6: 0.21 0.04 0.00 0.05 0.00 0.09 0.12
-5.4: 0.06 0.01 0.01 0.00 0.00 0.05 0.01
-5.2: 0.14 0.04 0.02 0.00 0.00 0.11 0.03
-5.0: 0.38 0.10 0.05 0.00 0.01 0.23 0.14
-4.8: 0.54 0.14 0.07 0.01 0.02 0.33 0.21
-4.6: 0.78 0.21 0.09 0.01 0.02 0.46 0.32
-4.4: 0.86 0.24 0.08 0.01 0.03 0.47 0.38
-4.2: 0.76 0.22 0.05 0.01 0.02 0.40 0.36
-4.0: 0.79 0.24 0.04 0.01 0.02 0.39 0.40
-3.8: 0.80 0.25 0.04 0.01 0.02 0.38 0.42
-3.6: 0.89 0.29 0.05 0.01 0.02 0.43 0.46
-3.4: 0.99 0.33 0.05 0.01 0.02 0.47 0.51
-3.2: 0.95 0.33 0.05 0.01 0.02 0.44 0.51
-3.0: 1.00 0.35 0.05 0.01 0.01 0.49 0.51
-2.8: 1.06 0.38 0.06 0.01 0.02 0.57 0.50
-2.6: 1.18 0.43 0.07 0.01 0.01 0.61 0.57
-2.4: 1.15 0.43 0.07 0.01 0.01 0.56 0.59
-2.2: 1.07 0.41 0.07 0.01 0.01 0.51 0.56
-2.0: 1.05 0.39 0.10 0.02 0.01 0.55 0.51
-1.8: 1.06 0.36 0.15 0.03 0.01 0.61 0.46
-1.6: 0.92 0.27 0.19 0.04 0.02 0.54 0.38
-1.4: 0.77 0.18 0.22 0.05 0.02 0.46 0.31
-1.2: 0.65 0.14 0.17 0.05 0.02 0.38 0.28
-1.0: 0.46 0.09 0.13 0.04 0.02 0.26 0.20
-0.8: 0.54 0.08 0.20 0.04 0.02 0.31 0.23
-0.6: 0.83 0.07 0.48 0.03 0.02 0.36 0.47
-0.4: 0.72 0.06 0.45 0.02 0.01 0.27 0.45
-0.2: 0.33 0.03 0.21 0.01 0.00 0.14 0.19
0.0: 0.26 0.02 0.15 0.02 0.00 0.11 0.15
0.2: 0.02 0.00 0.01 0.00 0.00 0.01 0.01
1.4: 0.08 0.00 0.06 0.00 0.00 0.00 0.08
1.6: 0.07 0.00 0.06 0.00 0.00 0.00 0.07
1.8: 0.17 0.01 0.12 0.00 0.00 0.00 0.17
2.0: 0.15 0.01 0.11 0.00 0.00 0.00 0.15
2.2: 0.16 0.01 0.10 0.02 0.00 0.01 0.15
2.4: 0.30 0.03 0.14 0.07 0.00 0.12 0.18
2.6: 0.33 0.04 0.11 0.13 0.00 0.16 0.17
2.8: 0.27 0.03 0.08 0.11 0.00 0.13 0.14
3.0: 0.19 0.02 0.05 0.08 0.00 0.08 0.11
3.2: 0.03 0.00 0.01 0.01 0.00 0.01 0.02
3.4: 0.08 0.01 0.01 0.03 0.01 0.04 0.04
3.6: 0.19 0.02 0.01 0.07 0.01 0.10 0.09
3.8: 0.31 0.03 0.03 0.06 0.03 0.16 0.15
4.0: 0.37 0.03 0.03 0.06 0.04 0.19 0.18
4.2: 0.35 0.03 0.02 0.07 0.04 0.17 0.18
4.4: 0.42 0.04 0.02 0.09 0.05 0.22 0.20
4.6: 0.39 0.03 0.02 0.08 0.05 0.19 0.20
4.8: 0.47 0.04 0.02 0.10 0.06 0.24 0.23
5.0: 0.41 0.04 0.01 0.09 0.05 0.20 0.21
5.2: 0.41 0.04 0.01 0.09 0.05 0.21 0.21
5.4: 0.31 0.03 0.01 0.06 0.04 0.16 0.15
5.6: 0.26 0.02 0.01 0.04 0.03 0.14 0.12
5.8: 0.32 0.03 0.00 0.03 0.04 0.16 0.16
6.0: 0.35 0.03 0.00 0.02 0.04 0.18 0.17
6.2: 0.46 0.04 0.01 0.02 0.06 0.24 0.22
6.4: 0.45 0.03 0.00 0.02 0.05 0.22 0.23
6.6: 0.42 0.03 0.00 0.01 0.05 0.21 0.21
6.8: 0.46 0.03 0.00 0.01 0.05 0.25 0.21
7.0: 0.53 0.03 0.01 0.01 0.05 0.27 0.26
7.2: 0.58 0.04 0.01 0.01 0.06 0.28 0.30
7.4: 0.58 0.03 0.01 0.01 0.06 0.30 0.28

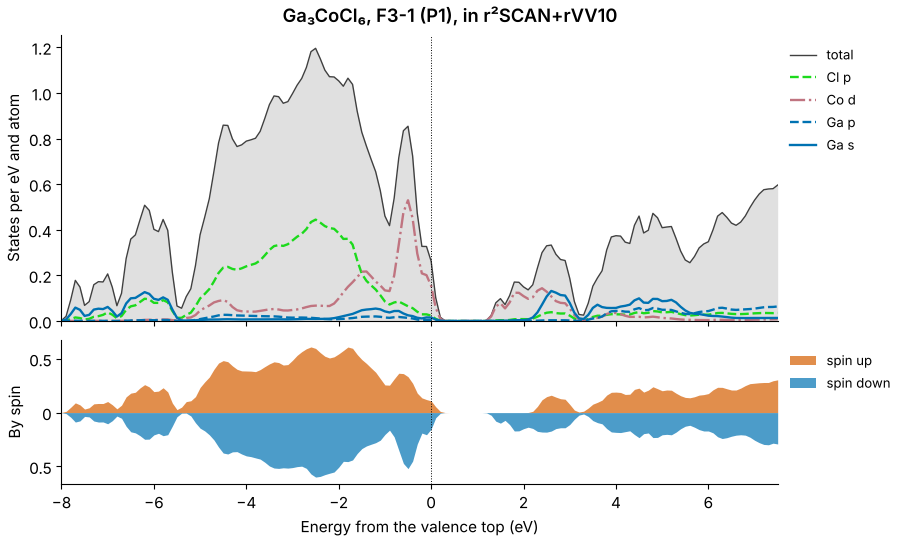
Density of states of F3-1, smeared by 0.1 eV. The gap on the k-mesh is 1.46 eV. The valence top has most weight on Co d, and the conduction bottom on Co d. No bands along a path were calculated for this cell of 40 atoms.

S1, an ordered state, has 10 atoms in the cell that was calculated.
Its relaxation, from the learned potential's structure, with the volume in Å³/atom, the pressure in GPa, the largest force in eV/Å and the energy in meV/atom above the last step's:
21.207 +0.23 0.244 +0.79
21.634 -0.43 0.230 +1.54
21.220 +0.05 0.013 0.00
Relaxed:
R3; a 9.523, b 9.523, c 8.105, α 90.0, β 90.0, γ 120.0
Ga 9b 0.831 0.546 0.327
Co 3a 0.000 0.000 0.163
Cl 9b 0.780 0.978 0.710
Cl 9b 0.829 0.785 0.334
Ga has 3 Cl at 2.29–2.40 Å; Co has 3 Cl at 2.33 Å; Ga–Co contacts of 2.29 Å.
By those neighbours, the Ga polyhedra share corners with one another and form chains; no two Co share an anion. All the bonds between cations and anions together form a three-dimensional network.

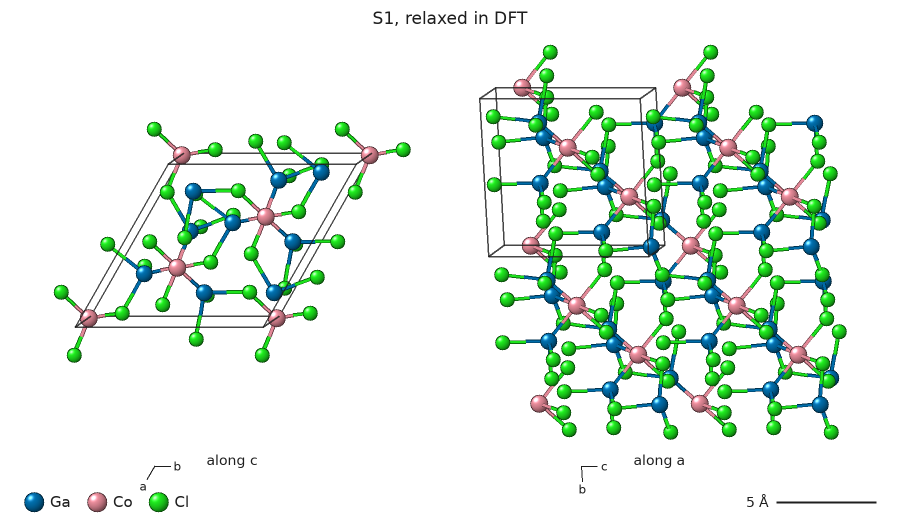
S1, relaxed in DFT, seen along c (left) and along a (right), with its conventional cell outlined.

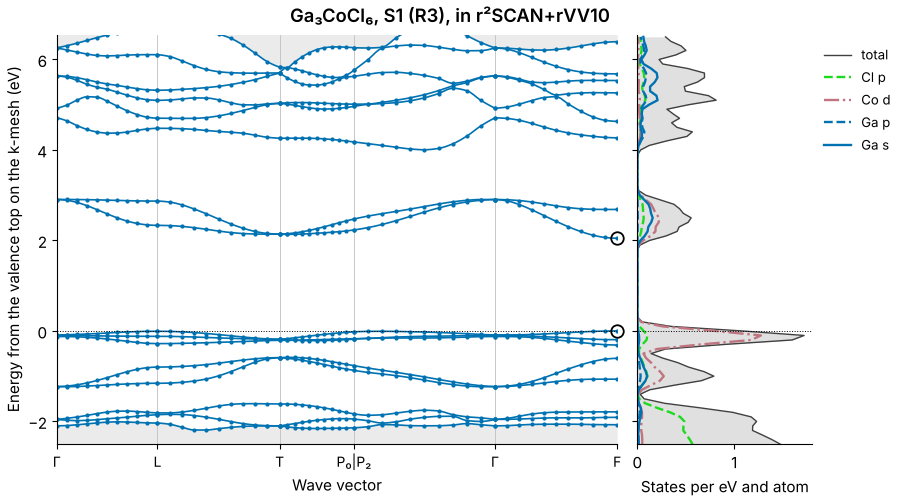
Bands and density of states of S1, in its cell of 10 atoms. The gap is 2.05 eV and direct. The valence top lies at F with most weight on Co d, and the conduction bottom at F with most on Co d. Dots are calculated levels and lines join them in order of energy; only 16 bands round the valence top were kept, and any others lie in the grey areas. Rings mark the band edges.

S128, an ordered state of polymorph S24, has 40 atoms in the cell that was calculated.
Its relaxation, from the learned potential's structure, with the volume in Å³/atom, the pressure in GPa, the largest force in eV/Å and the energy in meV/atom above the last step's:
23.402 +0.14 0.272 +1.16
23.873 -0.41 0.265 +2.02
23.358 +0.05 0.092 +0.08
23.384 +0.06 0.029 0.00
Relaxed:
P1; a 7.758, b 8.101, c 15.603, α 89.8, β 80.5, γ 75.5
Ga 0.684 0.506 0.735
Ga 0.629 0.285 0.897
Ga 0.460 0.226 0.721
Ga 0.861 0.155 0.607
Ga 0.762 0.922 0.779
Ga 0.020 0.185 0.789
Ga 0.492 0.507 0.515
Ga 0.142 0.091 0.255
Ga 0.111 0.868 0.423
Ga 0.961 0.790 0.239
Ga 0.300 0.521 0.298
Ga 0.507 0.796 0.313
Co 0.931 0.947 0.981
Co 0.739 0.210 0.754
Co 0.465 0.531 0.068
Co 0.229 0.810 0.279
Cl 0.440 0.630 0.656
Cl 0.104 0.123 0.930
Cl 0.165 0.048 0.528
Cl 0.629 0.071 0.002
Cl 0.421 0.263 0.573
Cl 0.300 0.010 0.723
Cl 0.986 0.779 0.859
Cl 0.338 0.449 0.959
Cl 0.806 0.401 0.519
Cl 0.855 0.694 0.671
Cl 0.173 0.407 0.775
Cl 0.563 0.747 0.842
Cl 0.029 0.219 0.146
Cl 0.559 0.757 0.459
Cl 0.746 0.457 0.987
Cl 0.175 0.620 0.508
Cl 0.975 0.756 0.085
Cl 0.779 0.592 0.256
Cl 0.450 0.346 0.176
Cl 0.810 0.980 0.493
Cl 0.385 0.789 0.135
Cl 0.127 0.326 0.347
Cl 0.677 0.998 0.276
Cl 0.533 0.375 0.378
Ga has 2 to 6 Cl at 2.17–2.46 Å; Co has 0 to 4 Cl at 2.24–2.34 Å; Ga–Co contacts of 2.26–2.35 Å.
By those neighbours, the Ga polyhedra share corners and edges with one another and form isolated groups and chains; the Co polyhedra share corners with one another and form isolated groups. All the bonds between cations and anions together form isolated groups and a three-dimensional network.

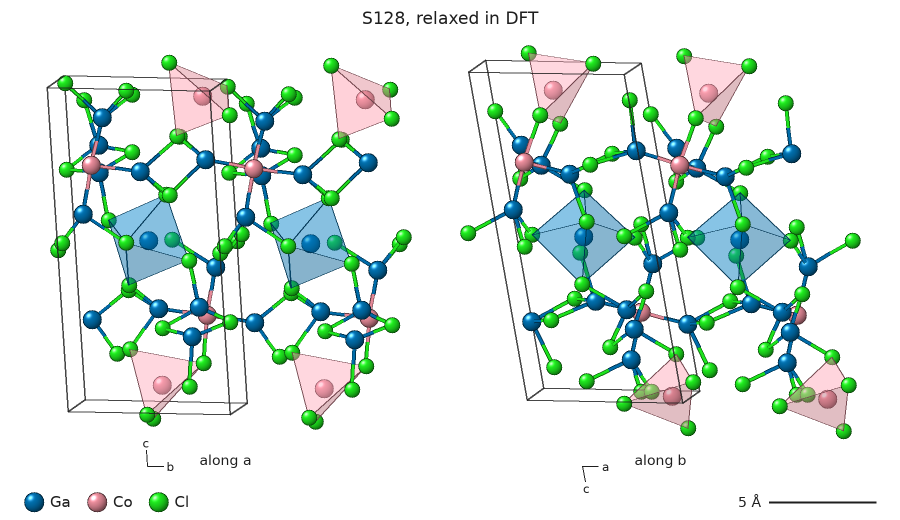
S128, relaxed in DFT, seen along a (left) and along b (right), with its conventional cell outlined. Polyhedra are drawn round Ga and Co where four to nine neighbours enclose it.

Volume 23.38 Å³/atom. Energy +22.6 meV/atom above DFT's lowest, where the learned potential had +14.6 above its own lowest of these.
On the final k-mesh, 3×3×2, the largest force is 0.030 eV/Å.
The gap is 1.68 eV, and direct to within 0.005 eV.
The valence top lies at k = (0.000, 0.000, 0.000) in the calculated cell's axes in the down spin, and is 71% Co d, 15% Cl p and 9% Ga s. Its inverse masses along x, y and z are 0.60, 0.01 and 0.07 per electron mass.
The conduction bottom lies at k = (0.333, 0.333, 0.000) in the calculated cell's axes in the down spin, and is 89% Co d, 5% Ga s and 4% Cl p. Its inverse masses along x, y and z are 0.01, 0.10 and 0.34 per electron mass.
The net moment's size is 6.00 μB for the 40 atoms, with Cl 0.00 to 0.05 and Co 0.00 to 2.52 in the atoms' spheres.
The relaxation and the bands in r²SCAN+rVV10 took 16683 s on 16 CPU cores (AMD EPYC).
The density of states per eV and atom, smeared by 0.1 eV, against the energy in eV from the valence top. An orbital's share counts only what lies in the atoms' spheres. Energies with no states are left out. Columns: total, Cl p, Co d, Ga s, Ga p, up, down.
-8.0: 0.01 0.00 0.00 0.00 0.00 0.00 0.00
-7.8: 0.13 0.02 0.00 0.04 0.00 0.06 0.06
-7.6: 0.13 0.02 0.00 0.04 0.00 0.07 0.07
-7.4: 0.11 0.01 0.00 0.04 0.00 0.06 0.06
-7.2: 0.11 0.01 0.00 0.04 0.00 0.06 0.06
-7.0: 0.16 0.02 0.00 0.05 0.00 0.08 0.08
-6.8: 0.12 0.02 0.00 0.03 0.00 0.06 0.06
-6.6: 0.23 0.04 0.00 0.07 0.00 0.12 0.11
-6.4: 0.42 0.08 0.00 0.11 0.00 0.22 0.20
-6.2: 0.45 0.09 0.01 0.12 0.00 0.23 0.22
-6.0: 0.38 0.08 0.01 0.09 0.00 0.19 0.19
-5.8: 0.45 0.10 0.01 0.09 0.00 0.23 0.22
-5.6: 0.28 0.06 0.00 0.06 0.00 0.12 0.16
-5.4: 0.03 0.01 0.00 0.00 0.00 0.01 0.01
-5.2: 0.14 0.04 0.01 0.00 0.00 0.13 0.01
-5.0: 0.42 0.11 0.03 0.01 0.01 0.26 0.16
-4.8: 0.78 0.20 0.10 0.01 0.02 0.47 0.31
-4.6: 0.75 0.19 0.11 0.01 0.02 0.47 0.28
-4.4: 0.65 0.18 0.05 0.01 0.02 0.33 0.32
-4.2: 0.84 0.25 0.05 0.01 0.02 0.42 0.42
-4.0: 0.85 0.26 0.04 0.01 0.02 0.43 0.42
-3.8: 0.82 0.26 0.04 0.01 0.02 0.40 0.43
-3.6: 0.78 0.25 0.04 0.01 0.02 0.37 0.41
-3.4: 0.87 0.29 0.05 0.01 0.02 0.41 0.46
-3.2: 0.90 0.30 0.05 0.01 0.02 0.43 0.47
-3.0: 0.97 0.34 0.05 0.01 0.01 0.46 0.51
-2.8: 1.06 0.38 0.06 0.01 0.01 0.53 0.53
-2.6: 1.00 0.36 0.05 0.01 0.01 0.48 0.51
-2.4: 1.00 0.37 0.06 0.01 0.01 0.49 0.52
-2.2: 1.05 0.40 0.06 0.01 0.01 0.54 0.51
-2.0: 1.11 0.42 0.07 0.01 0.01 0.56 0.54
-1.8: 1.09 0.39 0.12 0.02 0.01 0.59 0.51
-1.6: 1.07 0.34 0.18 0.04 0.02 0.60 0.46
-1.4: 0.95 0.24 0.26 0.05 0.02 0.61 0.35
-1.2: 0.65 0.14 0.20 0.05 0.02 0.41 0.23
-1.0: 0.54 0.11 0.13 0.05 0.02 0.31 0.23
-0.8: 0.48 0.08 0.12 0.05 0.02 0.27 0.21
-0.6: 0.80 0.06 0.46 0.03 0.02 0.34 0.46
-0.4: 0.84 0.05 0.57 0.01 0.01 0.30 0.54
-0.2: 0.40 0.03 0.25 0.02 0.01 0.18 0.22
0.0: 0.16 0.02 0.10 0.01 0.00 0.06 0.10
0.2: 0.01 0.00 0.00 0.00 0.00 0.00 0.01
1.6: 0.11 0.00 0.08 0.00 0.00 0.00 0.11
1.8: 0.16 0.01 0.12 0.00 0.00 0.00 0.16
2.0: 0.19 0.01 0.14 0.00 0.00 0.00 0.19
2.2: 0.29 0.02 0.20 0.01 0.00 0.02 0.27
2.4: 0.25 0.03 0.10 0.08 0.00 0.14 0.11
2.6: 0.36 0.04 0.11 0.15 0.00 0.16 0.19
2.8: 0.37 0.05 0.08 0.18 0.00 0.18 0.19
3.0: 0.26 0.04 0.03 0.15 0.00 0.12 0.14
3.2: 0.02 0.00 0.00 0.01 0.00 0.01 0.01
3.4: 0.04 0.00 0.01 0.00 0.01 0.03 0.02
3.6: 0.17 0.01 0.02 0.01 0.02 0.09 0.09
3.8: 0.32 0.02 0.04 0.02 0.04 0.16 0.16
4.0: 0.21 0.01 0.02 0.03 0.03 0.10 0.10
4.2: 0.30 0.02 0.02 0.06 0.04 0.16 0.14
4.4: 0.41 0.03 0.02 0.08 0.05 0.21 0.20
4.6: 0.45 0.04 0.02 0.09 0.05 0.23 0.22
4.8: 0.48 0.05 0.02 0.11 0.06 0.24 0.24
5.0: 0.38 0.04 0.01 0.10 0.04 0.19 0.19
5.2: 0.33 0.03 0.01 0.09 0.04 0.17 0.16
5.4: 0.26 0.02 0.01 0.06 0.03 0.13 0.14
5.6: 0.19 0.02 0.00 0.03 0.03 0.10 0.09
5.8: 0.28 0.02 0.00 0.02 0.04 0.16 0.12
6.0: 0.34 0.02 0.00 0.02 0.05 0.18 0.16
6.2: 0.42 0.03 0.00 0.02 0.06 0.22 0.19
6.4: 0.38 0.03 0.00 0.01 0.05 0.19 0.19
6.6: 0.35 0.02 0.00 0.01 0.04 0.17 0.18
6.8: 0.50 0.03 0.01 0.01 0.07 0.27 0.24
7.0: 0.57 0.03 0.01 0.01 0.07 0.29 0.28
7.2: 0.60 0.04 0.01 0.01 0.08 0.29 0.32
7.4: 0.57 0.03 0.01 0.01 0.07 0.29 0.28
7.6: 0.64 0.04 0.01 0.02 0.07 0.32 0.32
7.8: 0.65 0.04 0.01 0.02 0.07 0.33 0.32

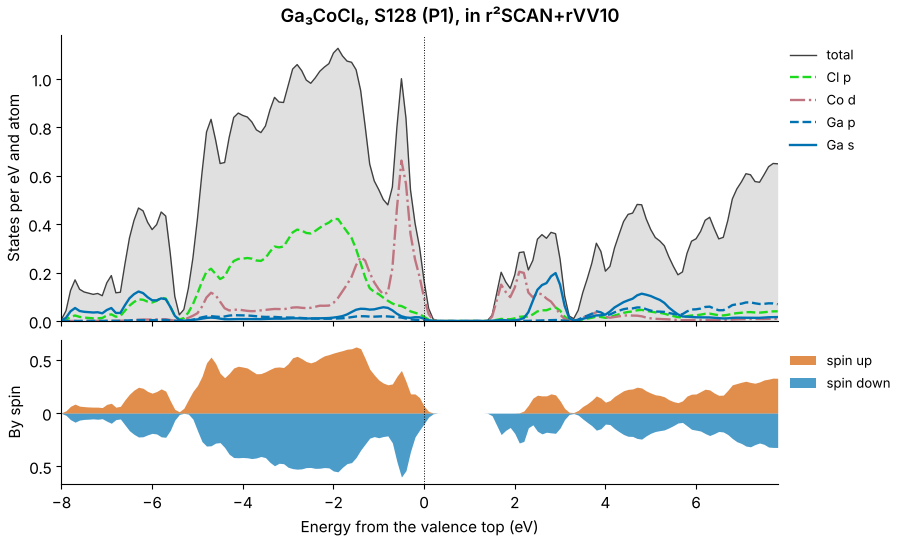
Density of states of S128, smeared by 0.1 eV. The gap on the k-mesh is 1.68 eV. The valence top has most weight on Co d, and the conduction bottom on Co d. No bands along a path were calculated for this cell of 40 atoms.

S193, an ordered state, has 30 atoms in the cell that was calculated.
The relaxation didn't finish. Its last structure:
P1; a 8.696, b 9.708, c 10.783, α 67.8, β 78.9, γ 75.2
Ga 0.396 0.532 0.748
Ga 0.252 0.675 0.409
Ga 0.534 0.433 0.157
Ga 0.221 0.885 0.892
Ga 0.881 0.812 0.034
Ga 0.887 0.051 0.745
Ga 0.750 0.197 0.957
Ga 0.111 0.206 0.859
Ga 0.996 0.995 0.154
Co 0.974 0.019 0.941
Co 0.495 0.074 0.685
Co 0.823 0.074 0.426
Cl 0.910 0.218 0.211
Cl 0.808 0.603 0.134
Cl 0.347 0.901 0.675
Cl 0.296 0.628 0.982
Cl 0.162 0.365 0.937
Cl 0.528 0.177 0.103
Cl 0.559 0.169 0.449
Cl 0.991 0.141 0.524
Cl 0.723 0.450 0.893
Cl 0.505 0.596 0.430
Cl 0.119 0.685 0.600
Cl 0.157 0.556 0.319
Cl 0.440 0.964 0.928
Cl 0.238 0.920 0.263
Cl 0.848 0.870 0.356
Cl 0.639 0.241 0.717
Cl 0.758 0.897 0.692
Cl 0.254 0.278 0.653
Ga has 1 to 7 Cl at 2.11–3.29 Å (uncounted ones from 2.78); Co has 0 to 6 Cl at 2.25–2.48 Å; Ga–Co contacts of 2.16–2.29 Å.
By those neighbours, the Ga polyhedra share corners and edges with one another and form isolated groups; the Co polyhedra share corners with one another and form isolated groups. All the bonds between cations and anions together form isolated groups and a three-dimensional network.
Volume 27.01 Å³/atom. Energy +43.1 meV/atom above DFT's lowest, where the learned potential had +16.3 above its own lowest of these.
On the final k-mesh, 3×3×3, the largest force is 0.156 eV/Å.
The gap is 1.59 eV, and the smallest direct one 1.62 eV.
The valence top lies at Y in the down spin, and is 80% Co d, 12% Cl p and 4% Ga s. Its inverse masses along x, y and z are 0.05, 0.15 and 0.48 per electron mass.
The conduction bottom lies at U in the down spin, and is 96% Co d. Its inverse masses along x, y and z are 0.13, 0.10 and 0.03 per electron mass.
The net moment's size is 6.00 μB for the 30 atoms, with Cl 0.00 to 0.09 and Co 0.00 to 2.58 in the atoms' spheres.
The relaxation and the bands in r²SCAN+rVV10 took 7231 s on 16 CPU cores (AMD EPYC), not counting earlier runs of it.

S22, an ordered state, has 40 atoms in the cell that was calculated.
Its relaxation, from the learned potential's structure, with the volume in Å³/atom, the pressure in GPa, the largest force in eV/Å and the energy in meV/atom above the last step's:
25.229 +0.04 0.292 +0.69
24.728 +0.54 0.310 +0.96
25.056 +0.10 0.095 -0.26
25.092 -0.02 0.246 -0.15
25.105 -0.03 0.111 -0.16
25.046 +0.13 0.097 0.00
The relaxation didn't finish. Its last structure:
P1; a 7.640, b 9.775, c 14.165, α 77.5, β 80.4, γ 78.0
Ga 0.993 0.614 0.794
Ga 0.280 0.175 0.869
Ga 0.280 0.485 0.948
Ga 0.951 0.686 0.020
Ga 0.953 0.353 0.109
Ga 0.679 0.556 0.978
Ga 0.095 0.903 0.392
Ga 0.958 0.933 0.625
Ga 0.266 0.102 0.480
Ga 0.969 0.270 0.355
Ga 0.828 0.232 0.575
Ga 0.726 0.024 0.438
Co 0.177 0.488 0.514
Co 0.983 0.489 0.953
Co 0.103 0.935 0.107
Co 0.976 0.081 0.477
Cl 0.994 0.914 0.957
Cl 0.995 0.283 0.895
Cl 0.636 0.732 0.078
Cl 0.341 0.057 0.016
Cl 0.265 0.904 0.241
Cl 0.486 0.402 0.065
Cl 0.874 0.121 0.136
Cl 0.463 0.336 0.835
Cl 0.075 0.694 0.155
Cl 0.754 0.407 0.253
Cl 0.444 0.674 0.887
Cl 0.181 0.780 0.714
Cl 0.035 0.484 0.388
Cl 0.839 0.817 0.367
Cl 0.338 0.052 0.759
Cl 0.826 0.093 0.737
Cl 0.504 0.118 0.337
Cl 0.494 0.927 0.551
Cl 0.094 0.460 0.676
Cl 0.286 0.692 0.462
Cl 0.687 0.440 0.598
Cl 0.772 0.761 0.702
Cl 0.385 0.284 0.523
Cl 0.179 0.278 0.211
Ga has 2 to 4 Cl at 2.11–2.49 Å; Co has 0 to 5 Cl at 2.25–2.46 Å; Ga–Co contacts of 2.24–2.32 Å.
By those neighbours, the Ga polyhedra share corners and edges with one another and form isolated groups; no two Co share an anion. All the bonds between cations and anions together form isolated groups and sheets.

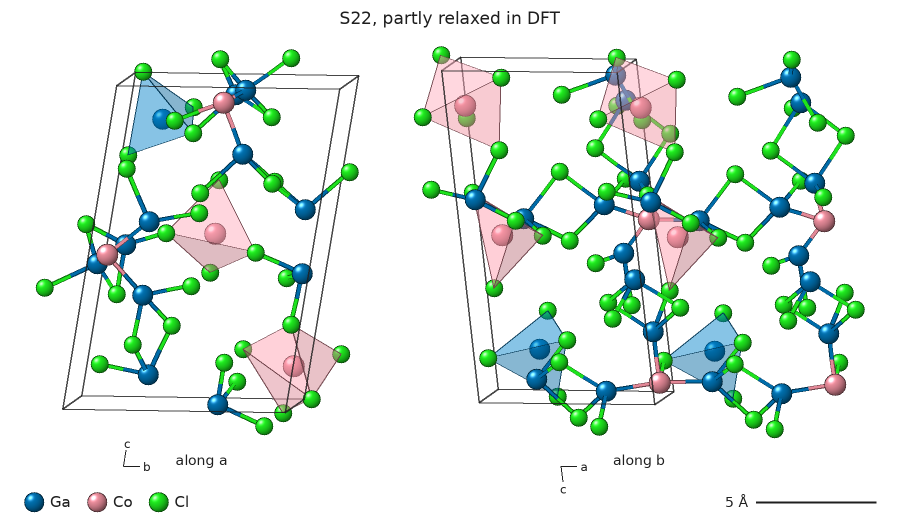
S22, partly relaxed in DFT, seen along a (left) and along b (right), with its conventional cell outlined. Polyhedra are drawn round Ga and Co where four to nine neighbours enclose it.

Volume 25.06 Å³/atom. Energy +18.2 meV/atom above DFT's lowest, where the learned potential had +8.1 above its own lowest of these.
On the final k-mesh, 2×2×1, the largest force is 0.087 eV/Å.
The gap is 1.41 eV, and direct to within 0.005 eV.
The valence top lies at k = (0.000, 0.500, 0.000) in the calculated cell's axes in the down spin, and is 65% Co d, 14% Cl p, 12% Ga s, 4% Ga p and 4% Co p. Its inverse masses along x, y and z are 0.61, 0.01 and 0.03 per electron mass.
The conduction bottom lies at k = (0.000, 0.000, 0.000) in the calculated cell's axes in the down spin, and is 95% Co d and 3% Cl p. Its inverse masses along x, y and z are 0.00, 0.07 and -0.03 per electron mass.
The net moment's size is 6.00 μB for the 40 atoms, with Co 0.01 to 2.57 in the atoms' spheres.
The relaxation and the bands in r²SCAN+rVV10 took 8933 s on 60 CPU cores (Intel(R) Xeon(R) Processor), not counting earlier runs of it.
The density of states per eV and atom, smeared by 0.1 eV, against the energy in eV from the valence top. An orbital's share counts only what lies in the atoms' spheres. Energies with no states are left out. Columns: total, Cl p, Co d, Ga s, Ga p, up, down.
-7.8: 0.01 0.00 0.00 0.00 0.00 0.01 0.01
-7.6: 0.10 0.01 0.00 0.03 0.00 0.05 0.05
-7.4: 0.21 0.02 0.00 0.07 0.00 0.11 0.10
-7.2: 0.17 0.02 0.00 0.05 0.00 0.08 0.08
-7.0: 0.19 0.04 0.00 0.05 0.00 0.10 0.09
-6.8: 0.10 0.02 0.00 0.03 0.00 0.05 0.05
-6.6: 0.19 0.03 0.00 0.05 0.00 0.10 0.09
-6.4: 0.28 0.05 0.00 0.07 0.00 0.15 0.13
-6.2: 0.51 0.10 0.01 0.12 0.00 0.27 0.24
-6.0: 0.54 0.11 0.01 0.12 0.00 0.27 0.27
-5.8: 0.34 0.07 0.01 0.08 0.00 0.15 0.19
-5.6: 0.21 0.04 0.00 0.05 0.00 0.10 0.11
-5.4: 0.14 0.03 0.00 0.03 0.00 0.06 0.08
-5.2: 0.14 0.04 0.01 0.00 0.00 0.12 0.02
-5.0: 0.37 0.10 0.03 0.01 0.01 0.23 0.14
-4.8: 0.61 0.15 0.10 0.01 0.01 0.40 0.21
-4.6: 0.78 0.20 0.11 0.01 0.02 0.48 0.30
-4.4: 0.67 0.18 0.07 0.01 0.02 0.36 0.31
-4.2: 0.66 0.19 0.04 0.01 0.02 0.31 0.35
-4.0: 0.75 0.22 0.04 0.01 0.02 0.38 0.36
-3.8: 0.94 0.29 0.05 0.01 0.03 0.48 0.46
-3.6: 0.94 0.31 0.05 0.01 0.02 0.44 0.50
-3.4: 0.85 0.28 0.05 0.01 0.02 0.39 0.46
-3.2: 0.90 0.30 0.06 0.01 0.02 0.45 0.45
-3.0: 1.01 0.35 0.06 0.01 0.02 0.52 0.48
-2.8: 1.02 0.36 0.06 0.01 0.02 0.50 0.52
-2.6: 1.18 0.43 0.06 0.01 0.01 0.58 0.60
-2.4: 1.27 0.48 0.06 0.01 0.01 0.62 0.65
-2.2: 1.08 0.41 0.06 0.01 0.01 0.53 0.55
-2.0: 1.08 0.41 0.08 0.01 0.01 0.54 0.54
-1.8: 0.98 0.35 0.11 0.01 0.01 0.58 0.41
-1.6: 0.91 0.32 0.12 0.02 0.01 0.53 0.38
-1.4: 0.69 0.18 0.17 0.03 0.01 0.41 0.28
-1.2: 0.69 0.12 0.23 0.05 0.02 0.38 0.30
-1.0: 0.54 0.10 0.18 0.04 0.02 0.33 0.21
-0.8: 0.57 0.09 0.19 0.04 0.02 0.28 0.29
-0.6: 0.61 0.07 0.30 0.03 0.02 0.23 0.38
-0.4: 0.80 0.06 0.48 0.02 0.02 0.36 0.44
-0.2: 0.71 0.06 0.41 0.03 0.01 0.32 0.39
0.0: 0.25 0.02 0.13 0.02 0.01 0.10 0.14
0.2: 0.01 0.00 0.01 0.00 0.00 0.01 0.01
1.2: 0.01 0.00 0.01 0.00 0.00 0.00 0.01
1.4: 0.10 0.00 0.08 0.00 0.00 0.00 0.10
1.6: 0.12 0.01 0.09 0.00 0.00 0.00 0.12
1.8: 0.23 0.01 0.17 0.00 0.00 0.00 0.23
2.0: 0.05 0.00 0.04 0.00 0.00 0.00 0.05
2.2: 0.12 0.01 0.08 0.00 0.00 0.00 0.12
2.4: 0.17 0.02 0.11 0.01 0.00 0.04 0.13
2.6: 0.24 0.03 0.09 0.06 0.00 0.11 0.13
2.8: 0.26 0.03 0.07 0.08 0.00 0.13 0.13
3.0: 0.31 0.04 0.08 0.11 0.00 0.16 0.15
3.2: 0.13 0.02 0.04 0.05 0.00 0.05 0.09
3.4: 0.02 0.00 0.00 0.00 0.00 0.01 0.01
3.6: 0.18 0.02 0.02 0.04 0.01 0.09 0.08
3.8: 0.29 0.03 0.03 0.05 0.02 0.15 0.14
4.0: 0.19 0.02 0.02 0.02 0.02 0.09 0.10
4.2: 0.26 0.02 0.02 0.02 0.03 0.13 0.13
4.4: 0.36 0.03 0.02 0.04 0.04 0.19 0.17
4.6: 0.50 0.04 0.03 0.06 0.06 0.25 0.25
4.8: 0.56 0.05 0.03 0.06 0.07 0.30 0.27
5.0: 0.53 0.05 0.02 0.07 0.06 0.25 0.28
5.2: 0.38 0.04 0.01 0.05 0.04 0.18 0.19
5.4: 0.29 0.03 0.00 0.04 0.03 0.15 0.15
5.6: 0.28 0.03 0.00 0.02 0.03 0.17 0.12
5.8: 0.36 0.03 0.00 0.02 0.04 0.21 0.15
6.0: 0.39 0.03 0.00 0.01 0.05 0.16 0.23
6.2: 0.40 0.03 0.00 0.01 0.05 0.20 0.20
6.4: 0.41 0.03 0.00 0.01 0.06 0.20 0.21
6.6: 0.42 0.03 0.00 0.01 0.05 0.22 0.19
6.8: 0.46 0.03 0.00 0.01 0.05 0.24 0.22
7.0: 0.58 0.04 0.01 0.01 0.06 0.29 0.29
7.2: 0.56 0.04 0.01 0.01 0.06 0.29 0.27
7.4: 0.58 0.04 0.01 0.01 0.06 0.27 0.30
7.6: 0.61 0.04 0.01 0.01 0.06 0.31 0.30
7.8: 0.60 0.04 0.01 0.01 0.06 0.29 0.31
8.0: 0.57 0.03 0.01 0.00 0.05 0.30 0.27
8.2: 0.64 0.04 0.01 0.00 0.06 0.31 0.33
8.4: 0.64 0.04 0.01 0.00 0.06 0.32 0.32
8.6: 0.65 0.04 0.01 0.00 0.05 0.32 0.33

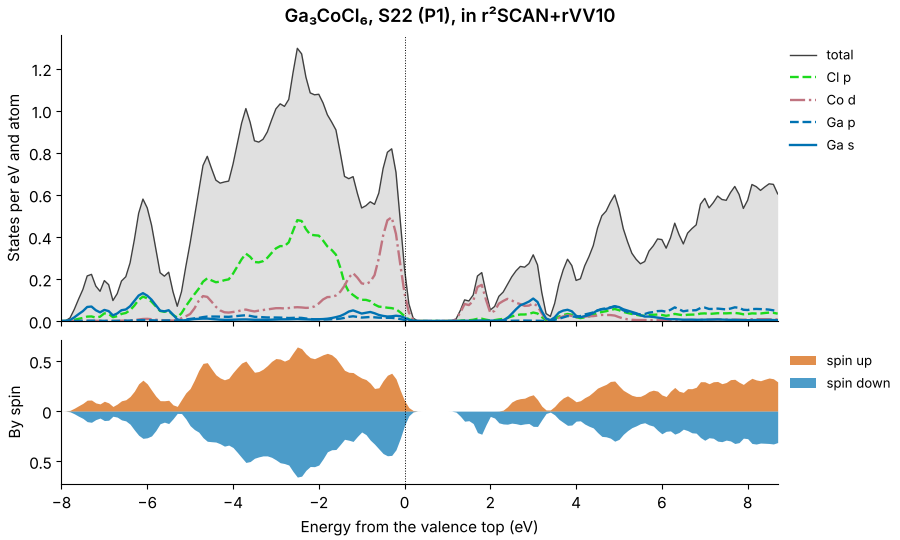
Density of states of S22, smeared by 0.1 eV. The gap on the k-mesh is 1.41 eV. The valence top has most weight on Co d, and the conduction bottom on Co d. No bands along a path were calculated for this cell of 40 atoms.

S228, an ordered state, has 30 atoms in the cell that was calculated.
The relaxation didn't finish. Its last structure:
P1; a 9.360, b 9.778, c 10.506, α 84.8, β 65.5, γ 62.0
Ga 0.379 0.881 0.167
Ga 0.093 0.621 0.548
Ga 0.077 0.491 0.120
Ga 0.064 0.188 0.919
Ga 0.670 0.284 0.021
Ga 0.930 0.963 0.081
Ga 0.780 0.940 0.895
Ga 0.183 0.885 0.729
Ga 0.877 0.203 0.701
Co 0.924 0.076 0.883
Co 0.607 0.617 0.601
Co 0.838 0.231 0.396
Cl 0.400 0.299 0.127
Cl 0.532 0.956 0.899
Cl 0.344 0.622 0.751
Cl 0.757 0.824 0.121
Cl 0.077 0.188 0.146
Cl 0.628 0.510 0.095
Cl 0.713 0.495 0.382
Cl 0.070 0.176 0.460
Cl 0.214 0.317 0.840
Cl 0.307 0.390 0.486
Cl 0.950 0.668 0.784
Cl 0.905 0.687 0.455
Cl 0.168 0.776 0.114
Cl 0.190 0.797 0.498
Cl 0.747 0.092 0.311
Cl 0.771 0.480 0.723
Cl 0.667 0.215 0.630
Cl 0.455 0.884 0.593
Ga has 2 to 5 Cl at 2.12–3.26 Å (uncounted ones from 3.32); Co has 0 to 5 Cl at 2.28–2.56 Å; Ga–Co contacts of 2.21–2.28 Å.
By those neighbours, the Ga polyhedra share corners and edges with one another and form isolated groups and sheets; the Co polyhedra share corners with one another and form isolated groups. All the bonds between cations and anions together form isolated groups and a three-dimensional network.
Volume 25.55 Å³/atom. Energy +42.6 meV/atom above DFT's lowest, where the learned potential had +17.2 above its own lowest of these.
On the final k-mesh, 3×3×3, the largest force is 0.201 eV/Å.
The gap is 1.74 eV, and the smallest direct one 1.75 eV.
The valence top lies at V in the down spin, and is 76% Co d, 15% Cl p and 6% Ga s. Its inverse masses along x, y and z are 0.10, 0.13 and 0.33 per electron mass.
The conduction bottom lies at Γ in the down spin, and is 94% Co d and 4% Cl p. Its inverse masses along x, y and z are 0.01, 0.03 and 0.05 per electron mass.
The net moment's size is 6.00 μB for the 30 atoms, with Cl 0.00 to 0.08 and Co 0.01 to 2.56 in the atoms' spheres.
The relaxation and the bands in r²SCAN+rVV10 took 27617 s on 16 CPU cores (Intel(R) Xeon(R) Processor), not counting earlier runs of it.

S24, an ordered state, has 40 atoms in the cell that was calculated.
Its relaxation, from the learned potential's structure, with the volume in Å³/atom, the pressure in GPa, the largest force in eV/Å and the energy in meV/atom above the last step's:
23.760 +0.08 0.281 +1.26
23.288 +0.60 0.317 +1.61
23.647 -0.02 0.062 +0.11
23.585 +0.01 0.036 0.00
Relaxed:
P1; a 7.755, b 8.105, c 15.777, α 89.3, β 78.8, γ 76.0
Ga 0.926 0.950 0.975
Ga 0.675 0.512 0.719
Ga 0.623 0.310 0.889
Ga 0.454 0.238 0.713
Ga 0.858 0.166 0.601
Ga 0.734 0.938 0.775
Ga 0.011 0.203 0.773
Ga 0.148 0.097 0.257
Ga 0.111 0.868 0.425
Ga 0.956 0.796 0.253
Ga 0.310 0.525 0.303
Ga 0.504 0.803 0.315
Co 0.730 0.222 0.749
Co 0.488 0.518 0.512
Co 0.461 0.535 0.068
Co 0.230 0.814 0.279
Cl 0.437 0.644 0.656
Cl 0.090 0.130 0.936
Cl 0.165 0.048 0.528
Cl 0.633 0.075 0.001
Cl 0.409 0.273 0.575
Cl 0.287 0.020 0.726
Cl 0.979 0.790 0.856
Cl 0.332 0.447 0.963
Cl 0.808 0.413 0.525
Cl 0.854 0.708 0.672
Cl 0.165 0.415 0.779
Cl 0.549 0.770 0.843
Cl 0.043 0.222 0.148
Cl 0.563 0.767 0.451
Cl 0.739 0.471 0.979
Cl 0.166 0.626 0.503
Cl 0.981 0.774 0.076
Cl 0.781 0.600 0.249
Cl 0.457 0.351 0.176
Cl 0.804 0.994 0.493
Cl 0.385 0.791 0.135
Cl 0.120 0.332 0.347
Cl 0.679 0.005 0.273
Cl 0.530 0.378 0.376
Ga has 2 to 4 Cl at 2.16–2.77 Å (uncounted ones from 2.78); Co has 0 to 6 Cl at 2.23–2.47 Å; Ga–Co contacts of 2.25–2.35 Å.
By those neighbours, the Ga polyhedra share corners and edges with one another and form isolated groups; the Co polyhedra share corners with one another and form isolated groups. All the bonds between cations and anions together form isolated groups and a three-dimensional network.

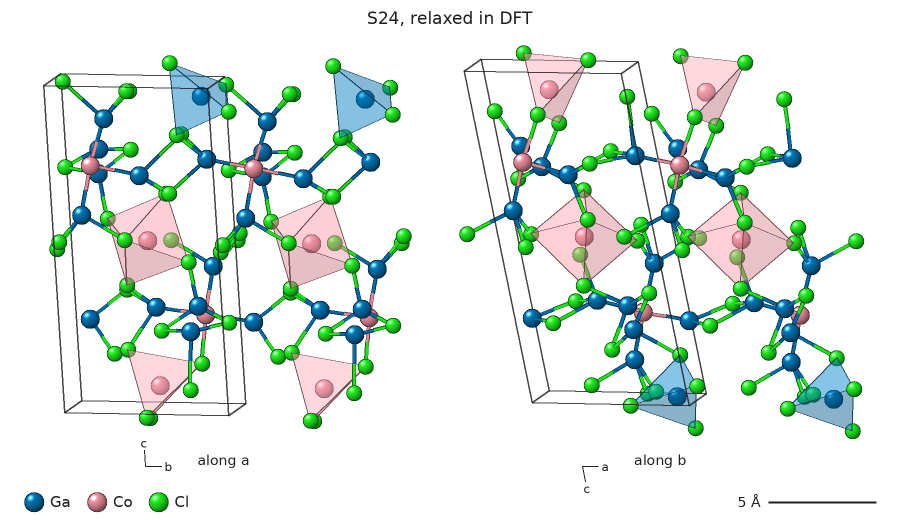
S24, relaxed in DFT, seen along a (left) and along b (right), with its conventional cell outlined. Polyhedra are drawn round Ga and Co where four to nine neighbours enclose it.

Volume 23.59 Å³/atom. Energy +21.2 meV/atom above DFT's lowest, where the learned potential had +8.3 above its own lowest of these.
On the final k-mesh, 2×2×1, the largest force is 0.034 eV/Å.
The gap is 1.58 eV, and direct.
The valence top lies at k = (0.000, 0.000, 0.000) in the calculated cell's axes in the down spin, and is 70% Co d, 16% Cl p and 8% Ga s. Its inverse masses along x, y and z are 0.55, 0.01 and -0.06 per electron mass.
The conduction bottom lies at k = (0.000, 0.000, 0.000) in the calculated cell's axes in the down spin, and is 93% Co d and 3% Cl p. Its inverse masses along x, y and z are 0.07, 0.08 and 0.35 per electron mass.
The net moment's size is 6.00 μB for the 40 atoms, with Co 0.00 to 2.57 in the atoms' spheres.
The relaxation and the bands in r²SCAN+rVV10 took 1982 s on 60 CPU cores (AMD EPYC), not counting earlier runs of it.
The density of states per eV and atom, smeared by 0.1 eV, against the energy in eV from the valence top. An orbital's share counts only what lies in the atoms' spheres. Energies with no states are left out. Columns: total, Cl p, Co d, Ga s, Ga p, up, down.
-7.8: 0.06 0.01 0.00 0.02 0.00 0.03 0.03
-7.6: 0.13 0.01 0.00 0.04 0.00 0.06 0.06
-7.4: 0.20 0.03 0.00 0.06 0.00 0.10 0.10
-7.2: 0.19 0.03 0.00 0.06 0.00 0.09 0.09
-7.0: 0.17 0.02 0.00 0.05 0.00 0.08 0.09
-6.8: 0.07 0.01 0.00 0.02 0.00 0.04 0.03
-6.6: 0.21 0.04 0.00 0.06 0.00 0.11 0.10
-6.4: 0.42 0.08 0.00 0.11 0.00 0.22 0.20
-6.2: 0.40 0.08 0.01 0.10 0.00 0.20 0.20
-6.0: 0.39 0.08 0.00 0.09 0.00 0.19 0.20
-5.8: 0.42 0.09 0.01 0.09 0.00 0.23 0.19
-5.6: 0.31 0.07 0.01 0.06 0.00 0.13 0.18
-5.4: 0.06 0.01 0.00 0.01 0.00 0.03 0.03
-5.2: 0.15 0.04 0.01 0.00 0.00 0.13 0.02
-5.0: 0.40 0.11 0.03 0.01 0.01 0.24 0.17
-4.8: 0.63 0.17 0.06 0.01 0.02 0.37 0.26
-4.6: 0.78 0.21 0.08 0.01 0.02 0.45 0.33
-4.4: 0.74 0.21 0.06 0.01 0.02 0.42 0.32
-4.2: 0.87 0.25 0.06 0.01 0.02 0.43 0.43
-4.0: 0.89 0.27 0.06 0.01 0.02 0.48 0.41
-3.8: 0.75 0.24 0.04 0.01 0.02 0.35 0.40
-3.6: 0.82 0.26 0.05 0.01 0.02 0.43 0.39
-3.4: 0.89 0.29 0.05 0.01 0.02 0.41 0.48
-3.2: 0.91 0.31 0.05 0.01 0.02 0.43 0.47
-3.0: 0.98 0.34 0.05 0.01 0.01 0.47 0.51
-2.8: 1.02 0.37 0.05 0.01 0.01 0.50 0.52
-2.6: 1.12 0.41 0.06 0.01 0.01 0.58 0.54
-2.4: 1.13 0.42 0.07 0.01 0.01 0.57 0.56
-2.2: 0.92 0.34 0.06 0.01 0.01 0.44 0.48
-2.0: 1.03 0.37 0.10 0.02 0.01 0.56 0.47
-1.8: 1.10 0.36 0.16 0.03 0.02 0.59 0.51
-1.6: 1.06 0.31 0.21 0.04 0.02 0.57 0.49
-1.4: 0.99 0.28 0.22 0.04 0.02 0.55 0.43
-1.2: 0.55 0.13 0.14 0.03 0.01 0.34 0.20
-1.0: 0.41 0.08 0.11 0.03 0.01 0.21 0.20
-0.8: 0.74 0.11 0.30 0.04 0.02 0.40 0.33
-0.6: 0.96 0.10 0.55 0.02 0.02 0.49 0.47
-0.4: 0.43 0.04 0.26 0.01 0.01 0.19 0.24
-0.2: 0.45 0.04 0.29 0.01 0.01 0.15 0.30
0.0: 0.25 0.03 0.14 0.01 0.00 0.09 0.17
0.2: 0.01 0.00 0.01 0.00 0.00 0.00 0.01
1.4: 0.02 0.00 0.02 0.00 0.00 0.00 0.02
1.6: 0.19 0.01 0.15 0.00 0.00 0.00 0.19
1.8: 0.06 0.00 0.04 0.00 0.00 0.00 0.06
2.0: 0.15 0.01 0.11 0.00 0.00 0.00 0.15
2.2: 0.16 0.01 0.09 0.02 0.00 0.05 0.11
2.4: 0.34 0.04 0.12 0.09 0.00 0.17 0.17
2.6: 0.44 0.05 0.17 0.11 0.00 0.18 0.26
2.8: 0.29 0.03 0.14 0.05 0.00 0.06 0.22
3.0: 0.10 0.01 0.03 0.03 0.00 0.04 0.06
3.2: 0.03 0.00 0.00 0.01 0.00 0.02 0.02
3.4: 0.21 0.02 0.02 0.04 0.02 0.11 0.10
3.6: 0.39 0.03 0.04 0.04 0.04 0.19 0.19
3.8: 0.29 0.02 0.03 0.03 0.03 0.14 0.15
4.0: 0.31 0.02 0.02 0.03 0.04 0.16 0.16
4.2: 0.29 0.02 0.02 0.04 0.03 0.14 0.14
4.4: 0.35 0.03 0.01 0.05 0.04 0.18 0.17
4.6: 0.40 0.04 0.01 0.06 0.05 0.21 0.20
4.8: 0.48 0.05 0.02 0.07 0.06 0.24 0.24
5.0: 0.33 0.03 0.01 0.05 0.04 0.16 0.17
5.2: 0.26 0.03 0.01 0.03 0.03 0.13 0.13
5.4: 0.21 0.02 0.00 0.02 0.03 0.10 0.11
5.6: 0.28 0.02 0.00 0.02 0.04 0.15 0.13
5.8: 0.38 0.03 0.00 0.02 0.05 0.19 0.18
6.0: 0.42 0.03 0.00 0.01 0.05 0.24 0.18
6.2: 0.43 0.03 0.00 0.01 0.05 0.22 0.21
6.4: 0.48 0.04 0.00 0.01 0.06 0.25 0.23
6.6: 0.43 0.03 0.00 0.01 0.05 0.21 0.22
6.8: 0.47 0.03 0.00 0.01 0.06 0.21 0.26
7.0: 0.45 0.03 0.00 0.01 0.06 0.24 0.21
7.2: 0.50 0.03 0.01 0.01 0.06 0.25 0.25
7.4: 0.54 0.03 0.01 0.01 0.07 0.28 0.26
7.6: 0.58 0.04 0.01 0.01 0.06 0.30 0.28
7.8: 0.61 0.03 0.01 0.01 0.06 0.29 0.32
8.0: 0.61 0.04 0.01 0.00 0.06 0.31 0.29
8.2: 0.60 0.04 0.01 0.00 0.05 0.30 0.30
8.4: 0.70 0.04 0.01 0.01 0.05 0.35 0.35
8.6: 0.77 0.05 0.01 0.01 0.05 0.37 0.40

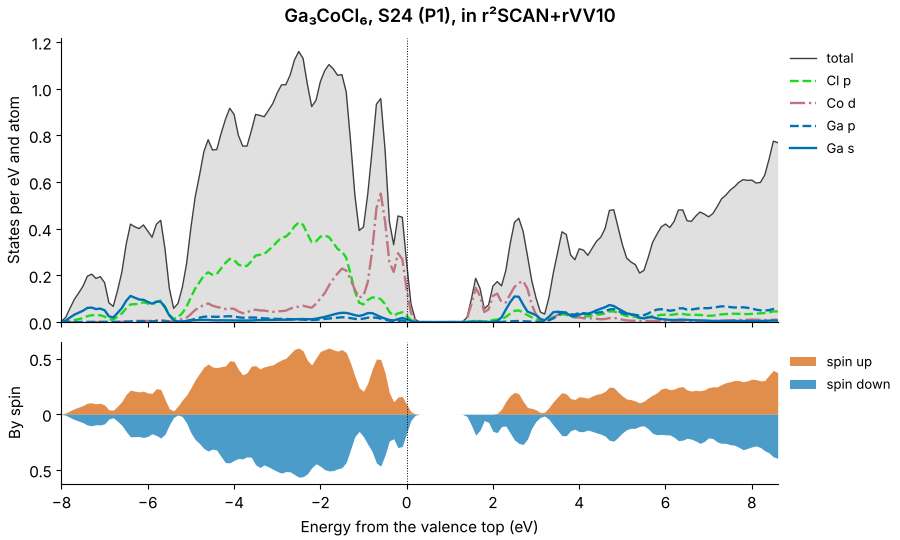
Density of states of S24, smeared by 0.1 eV. The gap on the k-mesh is 1.58 eV. The valence top has most weight on Co d, and the conduction bottom on Co d. No bands along a path were calculated for this cell of 40 atoms.

S26, an ordered state, has 40 atoms in the cell that was calculated.
Its relaxation, from the learned potential's structure, with the volume in Å³/atom, the pressure in GPa, the largest force in eV/Å and the energy in meV/atom above the last step's:
23.403 +0.07 0.267 -0.16
22.938 +0.74 0.288 +0.41
23.309 +0.15 0.074 -1.40
23.386 -0.01 0.067 -1.42
23.418 +0.08 0.063 -1.13
23.544 -0.03 0.339 0.00
The relaxation didn't finish. Its last structure:
P1; a 7.728, b 9.933, c 13.246, α 84.0, β 86.5, γ 67.7
Ga 0.127 0.571 0.994
Ga 0.510 0.343 0.883
Ga 0.457 0.687 0.880
Ga 0.342 0.708 0.090
Ga 0.759 0.443 0.028
Ga 0.471 0.335 0.137
Ga 0.129 0.155 0.518
Ga 0.606 0.752 0.380
Ga 0.430 0.284 0.408
Ga 0.386 0.248 0.651
Ga 0.774 0.017 0.534
Ga 0.467 0.904 0.648
Co 0.890 0.025 0.031
Co 0.444 0.507 0.003
Co 0.994 0.567 0.508
Co 0.450 0.091 0.526
Cl 0.940 0.820 0.941
Cl 0.602 0.080 0.116
Cl 0.506 0.662 0.265
Cl 0.818 0.169 0.877
Cl 0.410 0.888 0.988
Cl 0.678 0.746 0.771
Cl 0.968 0.216 0.094
Cl 0.515 0.412 0.701
Cl 0.086 0.868 0.166
Cl 0.459 0.988 0.375
Cl 0.242 0.321 0.260
Cl 0.978 0.464 0.897
Cl 0.922 0.381 0.446
Cl 0.588 0.667 0.538
Cl 0.387 0.171 0.828
Cl 0.900 0.716 0.350
Cl 0.307 0.519 0.453
Cl 0.657 0.297 0.288
Cl 0.973 0.772 0.590
Cl 0.897 0.570 0.122
Cl 0.078 0.416 0.662
Cl 0.914 0.123 0.641
Cl 0.248 0.834 0.752
Cl 0.012 0.027 0.412
Ga has 3 or 4 Cl at 2.16–2.73 Å; Co has 0 to 5 Cl at 2.32–2.43 Å; Ga–Co contacts of 2.26–2.33 Å.
By those neighbours, the Ga polyhedra share corners and edges with one another and form isolated groups and chains; no two Co share an anion. All the bonds between cations and anions together form isolated groups and a three-dimensional network.

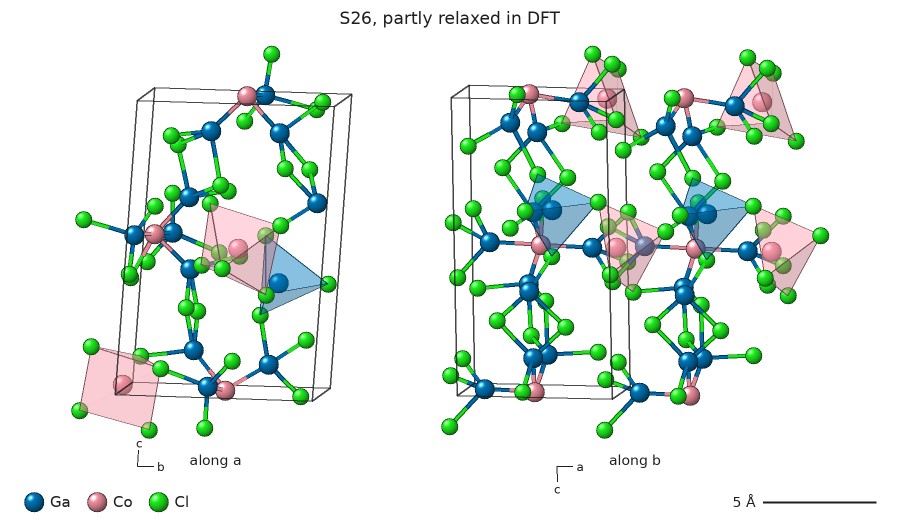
S26, partly relaxed in DFT, seen along a (left) and along b (right), with its conventional cell outlined. Polyhedra are drawn round Ga and Co where four to nine neighbours enclose it.

Volume 23.39 Å³/atom. Energy +21.0 meV/atom above DFT's lowest, where the learned potential had +8.5 above its own lowest of these.
On the final k-mesh, 2×2×1, the largest force is 0.083 eV/Å.
The gap is 1.41 eV, and direct.
The valence top lies at k = (0.000, 0.500, 0.000) in the calculated cell's axes in the down spin, and is 76% Co d, 14% Cl p and 5% Ga s. Its inverse masses along x, y and z are 0.15, 0.14 and -0.08 per electron mass.
The conduction bottom lies at k = (0.000, 0.500, 0.000) in the calculated cell's axes in the down spin, and is 96% Co d and 4% Cl p. Its inverse masses along x, y and z are 0.06, 0.04 and 0.03 per electron mass.
The net moment's size is 6.00 μB for the 40 atoms, with Co 0.00 to 2.57 in the atoms' spheres.
The relaxation and the bands in r²SCAN+rVV10 took 12975 s on 60 CPU cores (AMD EPYC), not counting earlier runs of it.
The density of states per eV and atom, smeared by 0.1 eV, against the energy in eV from the valence top. An orbital's share counts only what lies in the atoms' spheres. Energies with no states are left out. Columns: total, Cl p, Co d, Ga s, Ga p, up, down.
-7.8: 0.03 0.01 0.00 0.01 0.00 0.02 0.02
-7.6: 0.19 0.03 0.00 0.06 0.00 0.10 0.09
-7.4: 0.15 0.02 0.00 0.05 0.00 0.08 0.08
-7.2: 0.10 0.01 0.00 0.03 0.00 0.05 0.05
-7.0: 0.12 0.01 0.00 0.04 0.00 0.06 0.06
-6.8: 0.14 0.02 0.00 0.04 0.00 0.07 0.07
-6.6: 0.09 0.02 0.00 0.02 0.00 0.05 0.04
-6.4: 0.29 0.05 0.00 0.08 0.00 0.15 0.14
-6.2: 0.38 0.07 0.00 0.10 0.00 0.19 0.19
-6.0: 0.32 0.06 0.00 0.08 0.00 0.16 0.16
-5.8: 0.45 0.09 0.01 0.10 0.00 0.24 0.22
-5.6: 0.56 0.12 0.01 0.11 0.01 0.28 0.28
-5.4: 0.25 0.06 0.00 0.04 0.00 0.11 0.14
-5.2: 0.15 0.04 0.00 0.01 0.00 0.08 0.07
-5.0: 0.33 0.09 0.01 0.01 0.01 0.19 0.14
-4.8: 0.45 0.12 0.04 0.01 0.01 0.27 0.18
-4.6: 0.53 0.14 0.07 0.01 0.01 0.33 0.20
-4.4: 0.70 0.18 0.10 0.01 0.02 0.44 0.27
-4.2: 0.83 0.23 0.08 0.01 0.02 0.45 0.38
-4.0: 0.82 0.24 0.06 0.01 0.02 0.43 0.39
-3.8: 0.82 0.25 0.05 0.01 0.02 0.41 0.41
-3.6: 0.96 0.31 0.05 0.01 0.02 0.50 0.46
-3.4: 0.86 0.28 0.05 0.01 0.02 0.40 0.45
-3.2: 0.87 0.29 0.05 0.01 0.02 0.44 0.43
-3.0: 0.86 0.29 0.04 0.01 0.01 0.38 0.48
-2.8: 0.97 0.34 0.05 0.01 0.02 0.46 0.51
-2.6: 0.97 0.34 0.06 0.01 0.01 0.50 0.47
-2.4: 1.07 0.38 0.07 0.01 0.01 0.55 0.52
-2.2: 1.05 0.39 0.08 0.01 0.01 0.54 0.51
-2.0: 1.23 0.46 0.09 0.01 0.01 0.64 0.58
-1.8: 1.09 0.41 0.08 0.01 0.01 0.53 0.56
-1.6: 0.88 0.32 0.10 0.01 0.01 0.49 0.39
-1.4: 0.87 0.28 0.14 0.03 0.01 0.47 0.40
-1.2: 0.76 0.17 0.22 0.05 0.02 0.44 0.32
-1.0: 0.56 0.10 0.18 0.05 0.02 0.31 0.26
-0.8: 0.47 0.09 0.12 0.04 0.02 0.28 0.19
-0.6: 0.58 0.11 0.20 0.04 0.02 0.36 0.23
-0.4: 0.82 0.07 0.48 0.02 0.01 0.35 0.47
-0.2: 1.06 0.08 0.65 0.03 0.02 0.46 0.59
0.0: 0.35 0.03 0.20 0.02 0.01 0.13 0.22
0.2: 0.01 0.00 0.01 0.00 0.00 0.00 0.01
1.2: 0.01 0.00 0.01 0.00 0.00 0.00 0.01
1.4: 0.10 0.00 0.08 0.00 0.00 0.00 0.10
1.6: 0.06 0.00 0.04 0.00 0.00 0.00 0.06
1.8: 0.09 0.00 0.07 0.00 0.00 0.00 0.09
2.0: 0.02 0.00 0.02 0.00 0.00 0.00 0.02
2.2: 0.21 0.01 0.15 0.01 0.00 0.01 0.20
2.4: 0.29 0.03 0.14 0.05 0.00 0.10 0.19
2.6: 0.33 0.03 0.16 0.06 0.00 0.10 0.23
2.8: 0.34 0.04 0.12 0.10 0.00 0.14 0.19
3.0: 0.24 0.03 0.07 0.08 0.00 0.12 0.11
3.2: 0.08 0.01 0.02 0.03 0.00 0.02 0.06
3.4: 0.05 0.01 0.00 0.02 0.00 0.03 0.02
3.6: 0.17 0.02 0.01 0.05 0.01 0.08 0.08
3.8: 0.17 0.01 0.02 0.02 0.02 0.09 0.08
4.0: 0.27 0.02 0.03 0.02 0.03 0.14 0.13
4.2: 0.25 0.02 0.02 0.02 0.03 0.12 0.13
4.4: 0.32 0.03 0.02 0.04 0.04 0.17 0.15
4.6: 0.48 0.04 0.02 0.07 0.05 0.24 0.24
4.8: 0.52 0.05 0.02 0.07 0.06 0.26 0.26
5.0: 0.49 0.05 0.02 0.07 0.06 0.25 0.24
5.2: 0.46 0.05 0.01 0.06 0.05 0.23 0.23
5.4: 0.25 0.02 0.01 0.04 0.03 0.12 0.13
5.6: 0.28 0.02 0.00 0.03 0.03 0.16 0.12
5.8: 0.30 0.02 0.01 0.01 0.04 0.16 0.14
6.0: 0.45 0.03 0.01 0.01 0.06 0.24 0.22
6.2: 0.38 0.03 0.00 0.01 0.05 0.19 0.19
6.4: 0.39 0.03 0.00 0.01 0.05 0.18 0.21
6.6: 0.42 0.03 0.00 0.01 0.05 0.20 0.22
6.8: 0.41 0.03 0.00 0.01 0.05 0.22 0.19
7.0: 0.47 0.03 0.00 0.01 0.06 0.21 0.26
7.2: 0.49 0.03 0.00 0.01 0.06 0.25 0.24
7.4: 0.50 0.03 0.01 0.01 0.06 0.25 0.25
7.6: 0.63 0.04 0.01 0.01 0.07 0.33 0.30
7.8: 0.60 0.04 0.01 0.01 0.07 0.30 0.30
8.0: 0.62 0.04 0.01 0.01 0.07 0.31 0.30
8.2: 0.56 0.03 0.01 0.01 0.06 0.26 0.30
8.4: 0.64 0.04 0.01 0.01 0.05 0.33 0.30
8.6: 0.73 0.04 0.01 0.01 0.06 0.36 0.36

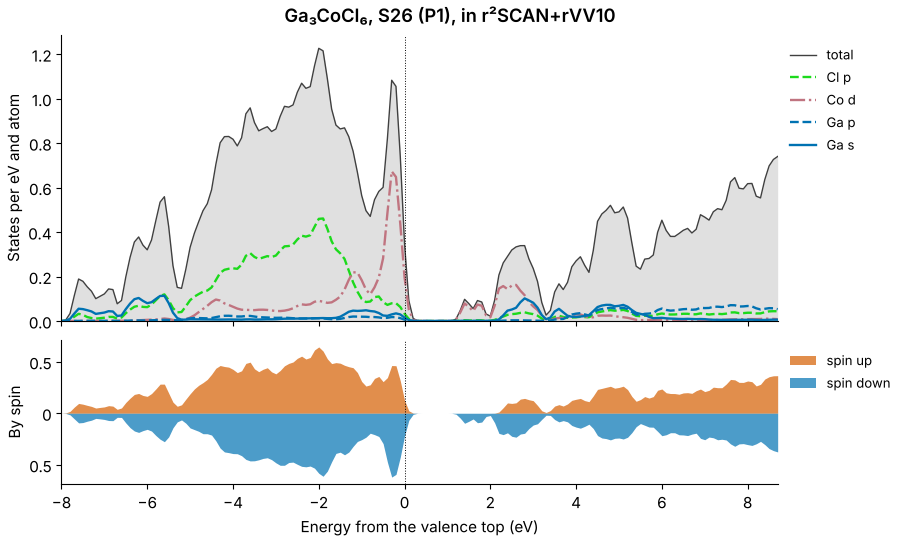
Density of states of S26, smeared by 0.1 eV. The gap on the k-mesh is 1.41 eV. The valence top has most weight on Co d, and the conduction bottom on Co d. No bands along a path were calculated for this cell of 40 atoms.

S28, an ordered state, has 40 atoms in the cell that was calculated.
Its relaxation, from the learned potential's structure, with the volume in Å³/atom, the pressure in GPa, the largest force in eV/Å and the energy in meV/atom above the last step's:
24.211 +0.14 0.283 +1.06
24.698 -0.11 0.263 +1.89
23.795 +0.37 0.151 +0.59
24.050 +0.14 0.076 -0.02
23.987 +0.20 0.028 0.00
Relaxed:
P1; a 10.233, b 10.638, c 10.812, α 118.3, β 105.0, γ 96.8
Ga 0.825 0.791 0.688
Ga 0.328 0.014 0.088
Ga 0.637 0.473 0.093
Ga 0.634 0.088 0.649
Ga 0.266 0.539 0.989
Ga 0.502 0.131 0.913
Ga 0.181 0.831 0.212
Ga 0.416 0.737 0.891
Ga 0.852 0.426 0.899
Ga 0.503 0.351 0.756
Ga 0.496 0.853 0.252
Ga 0.084 0.711 0.870
Co 0.657 0.278 0.882
Co 0.296 0.781 0.052
Co 0.237 0.371 0.421
Co 0.941 0.379 0.255
Cl 0.007 0.280 0.398
Cl 0.911 0.863 0.930
Cl 0.016 0.719 0.644
Cl 0.820 0.209 0.010
Cl 0.629 0.626 0.564
Cl 0.275 0.344 0.756
Cl 0.430 0.296 0.509
Cl 0.847 0.983 0.660
Cl 0.155 0.513 0.307
Cl 0.269 0.036 0.855
Cl 0.783 0.507 0.315
Cl 0.473 0.851 0.471
Cl 0.198 0.176 0.171
Cl 0.163 0.981 0.423
Cl 0.894 0.489 0.729
Cl 0.563 0.907 0.866
Cl 0.592 0.612 0.869
Cl 0.661 0.092 0.438
Cl 0.949 0.665 0.120
Cl 0.540 0.187 0.173
Cl 0.066 0.359 0.932
Cl 0.291 0.607 0.638
Cl 0.683 0.747 0.237
Cl 0.414 0.463 0.134
Ga has 2 to 4 Cl at 2.11–2.57 Å; Co has 0 to 5 Cl at 2.23–2.46 Å; Ga–Co contacts of 2.24–2.33 Å.
By those neighbours, the Ga polyhedra share corners and edges with one another and form chains; the Co polyhedra share corners and edges with one another and form isolated groups. All the bonds between cations and anions together form isolated groups and sheets.

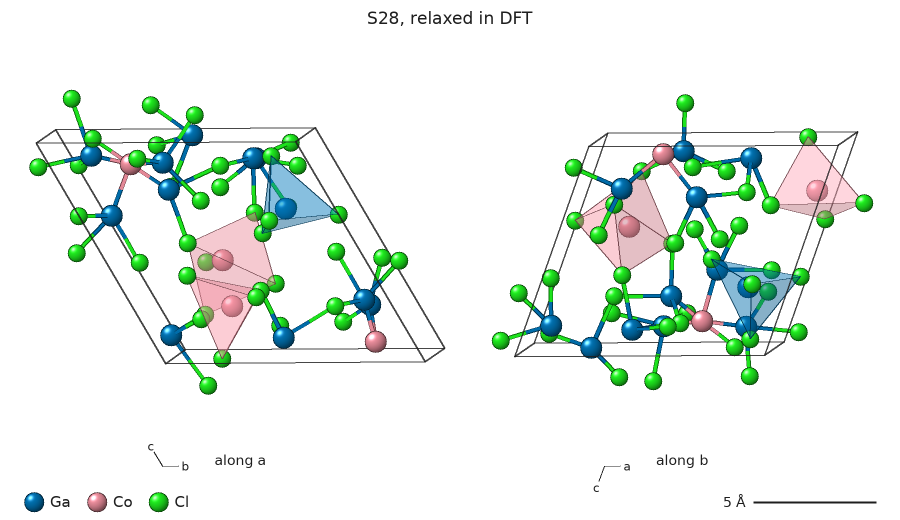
S28, relaxed in DFT, seen along a (left) and along b (right), with its conventional cell outlined. Polyhedra are drawn round Ga and Co where four to nine neighbours enclose it.

Volume 23.99 Å³/atom. Energy +18.1 meV/atom above DFT's lowest, where the learned potential had +8.9 above its own lowest of these.
On the final k-mesh, 3×3×3, the largest force is 0.057 eV/Å.
The gap is 1.34 eV, and direct to within 0.005 eV.
The valence top lies at k = (-0.333, 0.333, 0.333) in the calculated cell's axes in the down spin, and is 82% Co d and 13% Cl p. Its inverse masses along x, y and z are 0.07, 0.03 and 0.07 per electron mass.
The conduction bottom lies at k = (0.333, 0.333, 0.333) in the calculated cell's axes in the down spin, and is 96% Co d and 3% Cl p. Its inverse masses along x, y and z are 0.01, 0.02 and 0.04 per electron mass.
The net moment's size is 6.00 μB for the 40 atoms, with Cl 0.00 to 0.09 and Co 0.01 to 2.57 in the atoms' spheres.
The relaxation and the bands in r²SCAN+rVV10 took 38941 s on 16 CPU cores (AMD EPYC), not counting earlier runs of it.
The density of states per eV and atom, smeared by 0.1 eV, against the energy in eV from the valence top. An orbital's share counts only what lies in the atoms' spheres. Energies with no states are left out. Columns: total, Cl p, Co d, Ga s, Ga p, up, down.
-8.0: 0.13 0.01 0.00 0.04 0.00 0.07 0.06
-7.8: 0.11 0.01 0.00 0.04 0.00 0.05 0.06
-7.6: 0.07 0.01 0.00 0.02 0.00 0.04 0.03
-7.4: 0.17 0.02 0.00 0.05 0.00 0.08 0.09
-7.2: 0.18 0.03 0.00 0.05 0.00 0.09 0.09
-7.0: 0.21 0.04 0.00 0.06 0.00 0.11 0.10
-6.8: 0.31 0.06 0.00 0.08 0.00 0.15 0.15
-6.6: 0.23 0.04 0.00 0.06 0.00 0.12 0.11
-6.4: 0.39 0.08 0.00 0.09 0.00 0.20 0.19
-6.2: 0.45 0.09 0.00 0.11 0.00 0.22 0.23
-6.0: 0.40 0.08 0.00 0.09 0.00 0.20 0.21
-5.8: 0.26 0.05 0.00 0.06 0.00 0.12 0.13
-5.6: 0.08 0.02 0.00 0.02 0.00 0.03 0.04
-5.4: 0.03 0.01 0.00 0.00 0.00 0.02 0.00
-5.2: 0.25 0.07 0.03 0.00 0.01 0.21 0.05
-5.0: 0.57 0.15 0.04 0.01 0.02 0.31 0.26
-4.8: 0.71 0.20 0.05 0.01 0.02 0.38 0.33
-4.6: 0.82 0.22 0.11 0.01 0.02 0.49 0.33
-4.4: 0.85 0.23 0.09 0.01 0.02 0.48 0.36
-4.2: 0.83 0.24 0.06 0.01 0.02 0.46 0.37
-4.0: 0.78 0.24 0.04 0.01 0.02 0.39 0.39
-3.8: 0.82 0.27 0.03 0.01 0.02 0.38 0.44
-3.6: 0.94 0.31 0.04 0.01 0.02 0.45 0.49
-3.4: 0.90 0.30 0.04 0.01 0.02 0.45 0.45
-3.2: 0.96 0.33 0.05 0.01 0.02 0.44 0.52
-3.0: 1.06 0.37 0.06 0.01 0.01 0.50 0.56
-2.8: 1.18 0.42 0.08 0.01 0.01 0.61 0.57
-2.6: 1.17 0.43 0.07 0.01 0.01 0.58 0.58
-2.4: 0.99 0.37 0.06 0.01 0.01 0.48 0.51
-2.2: 0.95 0.36 0.06 0.01 0.01 0.51 0.44
-2.0: 1.07 0.40 0.09 0.02 0.01 0.57 0.50
-1.8: 1.07 0.34 0.18 0.04 0.01 0.55 0.52
-1.6: 0.90 0.23 0.24 0.05 0.02 0.51 0.39
-1.4: 0.56 0.12 0.14 0.05 0.02 0.35 0.21
-1.2: 0.71 0.14 0.18 0.07 0.02 0.41 0.30
-1.0: 0.63 0.11 0.23 0.04 0.02 0.40 0.23
-0.8: 0.86 0.08 0.50 0.03 0.02 0.42 0.44
-0.6: 0.65 0.06 0.37 0.03 0.01 0.27 0.38
-0.4: 0.24 0.02 0.16 0.01 0.00 0.08 0.16
-0.2: 0.33 0.03 0.21 0.01 0.00 0.14 0.19
0.0: 0.17 0.02 0.11 0.01 0.00 0.04 0.13
0.2: 0.01 0.00 0.01 0.00 0.00 0.00 0.01
1.2: 0.03 0.00 0.03 0.00 0.00 0.00 0.03
1.4: 0.09 0.00 0.07 0.00 0.00 0.00 0.09
1.6: 0.05 0.00 0.03 0.00 0.00 0.00 0.05
1.8: 0.12 0.01 0.08 0.00 0.00 0.00 0.12
2.0: 0.15 0.01 0.10 0.01 0.00 0.00 0.14
2.2: 0.27 0.02 0.14 0.05 0.00 0.08 0.19
2.4: 0.55 0.06 0.24 0.16 0.00 0.22 0.33
2.6: 0.34 0.04 0.11 0.14 0.00 0.15 0.19
2.8: 0.16 0.02 0.05 0.07 0.00 0.05 0.10
3.0: 0.01 0.00 0.00 0.00 0.00 0.00 0.01
3.2: 0.08 0.01 0.01 0.03 0.01 0.05 0.03
3.4: 0.20 0.02 0.02 0.06 0.02 0.10 0.10
3.6: 0.26 0.03 0.02 0.08 0.02 0.13 0.13
3.8: 0.32 0.03 0.03 0.06 0.04 0.16 0.16
4.0: 0.35 0.03 0.03 0.06 0.04 0.18 0.17
4.2: 0.45 0.04 0.03 0.09 0.05 0.22 0.23
4.4: 0.35 0.03 0.02 0.08 0.04 0.17 0.18
4.6: 0.42 0.04 0.01 0.12 0.05 0.22 0.21
4.8: 0.45 0.05 0.01 0.13 0.05 0.23 0.23
5.0: 0.33 0.03 0.01 0.09 0.04 0.17 0.16
5.2: 0.33 0.03 0.01 0.07 0.04 0.17 0.16
5.4: 0.37 0.03 0.01 0.06 0.05 0.18 0.19
5.6: 0.28 0.02 0.00 0.02 0.04 0.15 0.12
5.8: 0.36 0.03 0.01 0.03 0.05 0.19 0.18
6.0: 0.40 0.03 0.00 0.02 0.05 0.20 0.20
6.2: 0.44 0.03 0.00 0.02 0.05 0.23 0.21
6.4: 0.44 0.03 0.00 0.01 0.05 0.24 0.21
6.6: 0.49 0.03 0.00 0.01 0.06 0.23 0.26
6.8: 0.45 0.03 0.00 0.01 0.06 0.23 0.22
7.0: 0.49 0.03 0.01 0.01 0.06 0.25 0.24
7.2: 0.52 0.03 0.01 0.01 0.06 0.25 0.26
7.4: 0.51 0.03 0.01 0.01 0.06 0.26 0.25

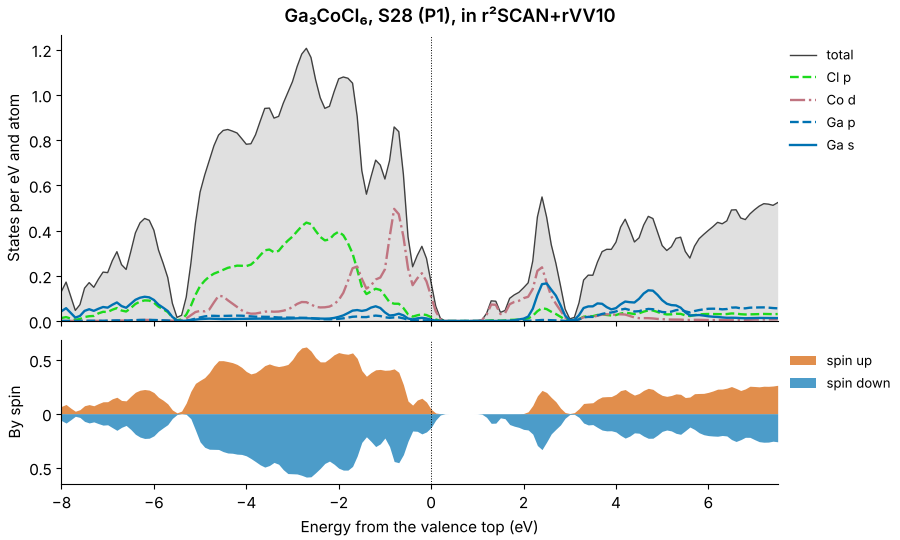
Density of states of S28, smeared by 0.1 eV. The gap on the k-mesh is 1.34 eV. The valence top has most weight on Co d, and the conduction bottom on Co d. No bands along a path were calculated for this cell of 40 atoms.

S299, an ordered state, has 30 atoms in the cell that was calculated.
Relaxed:
P1; a 9.113, b 9.222, c 9.385, α 95.2, β 101.3, γ 101.5
Ga 0.514 0.535 0.882
Ga 0.320 0.374 0.310
Ga 0.428 0.899 0.534
Ga 0.916 0.857 0.127
Ga 0.260 0.019 0.126
Ga 0.937 0.156 0.071
Ga 0.165 0.110 0.826
Ga 0.828 0.934 0.779
Ga 0.093 0.756 0.887
Co 0.037 0.975 0.964
Co 0.885 0.356 0.656
Co 0.947 0.667 0.472
Cl 0.479 0.967 0.203
Cl 0.086 0.399 0.215
Cl 0.124 0.310 0.695
Cl 0.388 0.116 0.764
Cl 0.741 0.256 0.012
Cl 0.262 0.630 0.995
Cl 0.711 0.677 0.136
Cl 0.790 0.809 0.534
Cl 0.582 0.826 0.801
Cl 0.440 0.547 0.485
Cl 0.277 0.153 0.390
Cl 0.818 0.426 0.432
Cl 0.433 0.333 0.130
Cl 0.873 0.052 0.286
Cl 0.082 0.763 0.310
Cl 0.867 0.545 0.817
Cl 0.163 0.705 0.655
Cl 0.729 0.129 0.648
Ga has 1 to 8 Cl at 2.14–3.36 Å (uncounted ones from 2.62); Co has 0 or 4 Cl at 2.25–2.28 Å; Ga–Co contacts of 2.22–2.29 Å.
By those neighbours, the Ga polyhedra share corners and edges with one another and form a three-dimensional network; the Co polyhedra share corners with one another and form isolated groups. All the bonds between cations and anions together form isolated groups and a three-dimensional network.
Volume 25.02 Å³/atom. Energy +39.7 meV/atom above DFT's lowest, where the learned potential had +18.9 above its own lowest of these.
On the final k-mesh, 3×3×3, the largest force is 0.031 eV/Å.
The gap is 1.78 eV, and the smallest direct one 1.81 eV.
The valence top lies at U_2 in the down spin, and is 75% Co d, 15% Cl p and 5% Ga s. Its inverse masses along x, y and z are -0.01, 0.13 and 0.13 per electron mass.
The conduction bottom lies at Z in the down spin, and is 93% Co d and 4% Cl p. Its inverse masses along x, y and z are 0.08, 0.43 and 0.10 per electron mass.
The net moment's size is 6.00 μB for the 30 atoms, with Cl 0.00 to 0.09 and Co 0.01 to 2.53 in the atoms' spheres.
The relaxation and the bands in r²SCAN+rVV10 took 15762 s on 16 CPU cores (Intel(R) Xeon(R) Processor), not counting earlier runs of it.

S447, an ordered state, has 30 atoms in the cell that was calculated.
The relaxation didn't finish. Its last structure:
P1; a 9.166, b 9.383, c 9.857, α 108.3, β 99.1, γ 94.3
Ga 0.249 0.536 0.525
Ga 0.658 0.601 0.647
Ga 0.806 0.217 0.498
Ga 0.891 0.850 0.995
Ga 0.959 0.098 0.799
Ga 0.171 0.881 0.852
Ga 0.232 0.245 0.061
Ga 0.159 0.027 0.212
Ga 0.871 0.168 0.089
Co 0.055 0.044 0.998
Co 0.333 0.639 0.099
Co 0.600 0.382 0.103
Cl 0.816 0.966 0.586
Cl 0.640 0.787 0.847
Cl 0.265 0.661 0.874
Cl 0.232 0.846 0.635
Cl 0.913 0.641 0.039
Cl 0.987 0.320 0.763
Cl 0.839 0.395 0.248
Cl 0.461 0.268 0.226
Cl 0.134 0.154 0.436
Cl 0.556 0.390 0.658
Cl 0.513 0.655 0.478
Cl 0.582 0.632 0.147
Cl 0.890 0.607 0.629
Cl 0.745 0.999 0.183
Cl 0.663 0.187 0.921
Cl 0.193 0.498 0.197
Cl 0.354 0.341 0.918
Cl 0.331 0.878 0.269
Ga has 2 to 5 Cl at 2.16–3.24 Å (uncounted ones from 3.20); Co has 0 to 5 Cl at 2.27–2.58 Å; Ga–Co contacts of 2.21–2.26 Å.
By those neighbours, the Ga polyhedra share corners and edges with one another and form chains; the Co polyhedra share corners with one another and form isolated groups. All the bonds between cations and anions together form isolated groups and a three-dimensional network.
Volume 26.26 Å³/atom. Energy +44.9 meV/atom above DFT's lowest, where the learned potential had +22.1 above its own lowest of these.
On the final k-mesh, 3×3×3, the largest force is 0.107 eV/Å.
The gap is 1.75 eV, and direct to within 0.005 eV.
The valence top lies at X in the down spin, and is 52% Co d, 22% Cl p, 18% Ga s and 3% Ga p. Its inverse masses along x, y and z are 0.21, 0.08 and 0.03 per electron mass.
The conduction bottom lies at X in the down spin, and is 94% Co d and 5% Cl p. Its inverse masses along x, y and z are 0.14, 0.07 and 0.12 per electron mass.
The net moment's size is 6.00 μB for the 30 atoms, with Cl 0.00 to 0.10 and Co 0.00 to 2.55 in the atoms' spheres.
The relaxation and the bands in r²SCAN+rVV10 took 34434 s on 16 CPU cores (AMD EPYC), not counting earlier runs of it.

S48, an ordered state, has 30 atoms in the cell that was calculated.
Relaxed:
P1; a 9.120, b 9.422, c 9.888, α 89.5, β 71.3, γ 65.3
Ga 0.657 0.714 0.459
Ga 0.819 0.418 0.799
Ga 0.505 0.219 0.621
Ga 0.047 0.058 0.874
Ga 0.234 0.058 0.127
Ga 0.365 0.787 0.873
Ga 0.176 0.757 0.217
Ga 0.992 0.778 0.007
Ga 0.850 0.092 0.229
Co 0.109 0.928 0.056
Co 0.198 0.704 0.563
Co 0.413 0.272 0.250
Cl 0.599 0.037 0.335
Cl 0.184 0.194 0.336
Cl 0.418 0.594 0.694
Cl 0.544 0.882 0.726
Cl 0.476 0.097 0.028
Cl 0.801 0.205 0.453
Cl 0.305 0.428 0.485
Cl 0.269 0.490 0.139
Cl 0.849 0.653 0.129
Cl 0.879 0.483 0.589
Cl 0.600 0.611 0.960
Cl 0.057 0.319 0.856
Cl 0.173 0.969 0.629
Cl 0.769 0.205 0.819
Cl 0.665 0.322 0.173
Cl 0.981 0.781 0.447
Cl 0.377 0.729 0.327
Cl 0.975 0.723 0.786
Ga has 2 to 7 Cl at 2.13–3.24 Å (uncounted ones from 3.24); Co has 0 or 6 Cl at 2.40–2.58 Å; Ga–Co contacts of 2.23–2.31 Å.
By those neighbours, the Ga polyhedra share corners and edges with one another and form isolated groups and chains; the Co polyhedra share corners with one another and form isolated groups. All the bonds between cations and anions together form isolated groups and a three-dimensional network.
Volume 24.11 Å³/atom. Energy +35.5 meV/atom above DFT's lowest, where the learned potential had +10.6 above its own lowest of these.
On the final k-mesh, 3×3×3, the largest force is 0.035 eV/Å.
The gap is 1.50 eV, and direct.
The valence top lies at X in the down spin, and is 76% Co d, 15% Cl p and 7% Ga s. Its inverse masses along x, y and z are 0.08, 0.16 and 0.12 per electron mass.
The conduction bottom lies at X in the down spin, and is 96% Co d and 4% Cl p. Its inverse masses along x, y and z are 0.01, 0.04 and 0.09 per electron mass.
The net moment's size is 6.00 μB for the 30 atoms, with Cl 0.00 to 0.07 and Co 0.01 to 2.59 in the atoms' spheres.
The relaxation and the bands in r²SCAN+rVV10 took 35166 s on 16 CPU cores (Intel(R) Xeon(R) Processor), not counting earlier runs of it.

S728, an ordered state, has 10 atoms in the cell that was calculated.
Relaxed:
P1; a 5.961, b 6.093, c 6.514, α 96.3, β 94.0, γ 93.9
Ga 0.426 0.296 0.700
Ga 0.860 0.420 0.455
Ga 0.420 0.714 0.455
Co 0.482 0.351 0.364
Cl 0.111 0.258 0.250
Cl 0.566 0.451 0.026
Cl 0.492 0.931 0.773
Cl 0.030 0.778 0.456
Cl 0.552 0.989 0.271
Cl 0.040 0.334 0.763
Ga has 3 Cl at 2.28–2.39 Å; Co has 3 Cl at 2.29–2.42 Å; Ga–Co contacts of 2.29 Å.
By those neighbours, the Ga polyhedra share corners with one another and form chains; no two Co share an anion. All the bonds between cations and anions together form sheets.
Volume 23.39 Å³/atom. Energy +31.9 meV/atom above DFT's lowest, where the learned potential had +26.1 above its own lowest of these.
On the final k-mesh, 4×4×4, the largest force is 0.018 eV/Å.
The gap is 1.73 eV, and the smallest direct one 1.76 eV.
The valence top lies at Z, and is 87% Co d and 9% Cl p. Its inverse masses along x, y and z are 0.06, 0.05 and 0.14 per electron mass.
The conduction bottom lies at Y, and is 58% Co d, 26% Ga s, 8% Cl p and 4% Cl s. Its inverse masses along x, y and z are 0.42, 0.62 and 3.53 per electron mass.
The relaxation and the bands in r²SCAN+rVV10 took 1614 s on 16 CPU cores (AMD EPYC).
In our DFT code, on that code's own k-mesh, r²SCAN without rVV10 gives a gap of 1.96 eV and the hybrid with 20.7% exact exchange 3.87 eV. That share is 1/ε∞, with ε∞ = 4.82 from r²SCAN's linear response for S1, since this one's own ε∞ wasn't calculated. Adding the shift gives 3.64 eV.

S8, an ordered state, has 40 atoms in the cell that was calculated.
Its relaxation, from the learned potential's structure, with the volume in Å³/atom, the pressure in GPa, the largest force in eV/Å and the energy in meV/atom above the last step's:
24.154 +0.11 0.270 +0.93
24.640 -0.38 0.264 +1.82
24.087 +0.06 0.093 +0.06
24.065 +0.04 0.017 0.00
Relaxed:
P1; a 10.106, b 10.669, c 10.841, α 63.3, β 82.8, γ 67.4
Ga 0.660 0.098 0.932
Ga 0.366 0.091 0.390
Ga 0.352 0.653 0.421
Ga 0.735 0.986 0.560
Ga 0.502 0.907 0.218
Ga 0.821 0.209 0.642
Ga 0.597 0.877 0.850
Ga 0.149 0.898 0.525
Ga 0.056 0.265 0.131
Ga 0.489 0.768 0.576
Ga 0.500 0.253 0.617
Ga 0.925 0.878 0.844
Co 0.340 0.887 0.388
Co 0.703 0.051 0.740
Co 0.197 0.694 0.074
Co 0.606 0.479 0.946
Cl 0.057 0.358 0.912
Cl 0.092 0.943 0.923
Cl 0.994 0.656 0.047
Cl 0.173 0.013 0.204
Cl 0.414 0.512 0.075
Cl 0.722 0.757 0.577
Cl 0.538 0.521 0.737
Cl 0.176 0.650 0.299
Cl 0.859 0.319 0.232
Cl 0.737 0.879 0.167
Cl 0.205 0.321 0.219
Cl 0.544 0.449 0.404
Cl 0.753 0.229 0.002
Cl 0.855 0.411 0.594
Cl 0.115 0.733 0.745
Cl 0.463 0.828 0.054
Cl 0.412 0.854 0.753
Cl 0.304 0.457 0.633
Cl 0.052 0.117 0.555
Cl 0.438 0.169 0.019
Cl 0.934 0.928 0.431
Cl 0.734 0.618 0.929
Cl 0.317 0.220 0.529
Cl 0.589 0.130 0.344
Ga has 2 to 4 Cl at 2.13–2.53 Å; Co has 0 to 4 Cl at 2.25–2.32 Å; Ga–Co contacts of 2.24–2.31 Å.
By those neighbours, the Ga polyhedra share corners and edges with one another and form isolated groups; the Co polyhedra share corners with one another and form isolated groups. All the bonds between cations and anions together form isolated groups and a three-dimensional network.

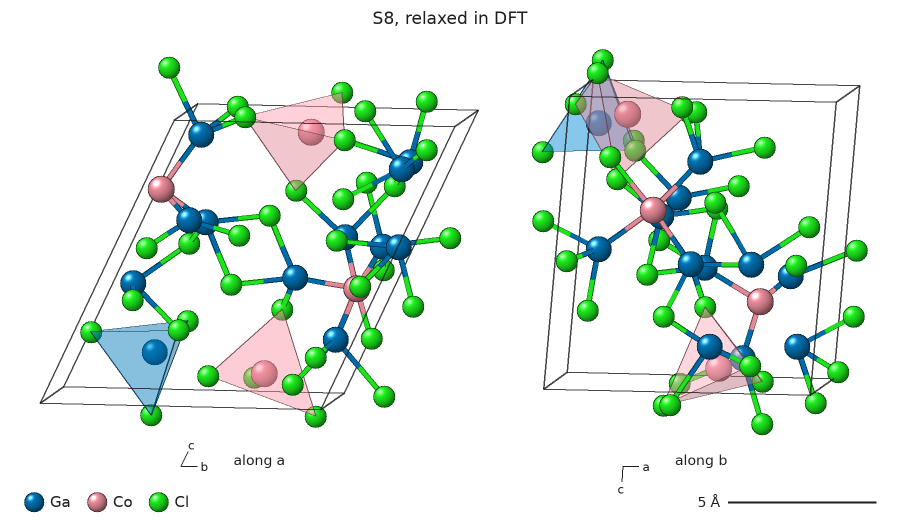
S8, relaxed in DFT, seen along a (left) and along b (right), with its conventional cell outlined. Polyhedra are drawn round Ga and Co where four to nine neighbours enclose it.

Volume 24.07 Å³/atom. Energy +14.5 meV/atom above DFT's lowest, where the learned potential had +5.3 above its own lowest of these.
On the final k-mesh, 3×3×3, the largest force is 0.015 eV/Å.
The gap is 1.45 eV, and the smallest direct one 1.45 eV.
The valence top lies at k = (0.000, 0.000, 0.000) in the calculated cell's axes in the down spin, and is 69% Co d, 12% Cl p and 12% Ga s. Its inverse masses along x, y and z are 0.04, 0.33 and 0.16 per electron mass.
The conduction bottom lies at k = (0.333, 0.333, 0.000) in the calculated cell's axes in the down spin, and is 95% Co d and 4% Cl p. Its inverse masses along x, y and z are 0.07, 0.14 and 0.01 per electron mass.
The net moment's size is 6.00 μB for the 40 atoms, with Cl 0.00 to 0.07 and Co 0.01 to 2.54 in the atoms' spheres.
The relaxation and the bands in r²SCAN+rVV10 took 11122 s on 16 CPU cores (AMD EPYC), not counting earlier runs of it.
The density of states per eV and atom, smeared by 0.1 eV, against the energy in eV from the valence top. An orbital's share counts only what lies in the atoms' spheres. Energies with no states are left out. Columns: total, Cl p, Co d, Ga s, Ga p, up, down.
-8.0: 0.04 0.00 0.00 0.01 0.00 0.02 0.02
-7.8: 0.16 0.02 0.00 0.05 0.00 0.08 0.08
-7.6: 0.08 0.01 0.00 0.02 0.00 0.04 0.04
-7.4: 0.15 0.02 0.00 0.05 0.00 0.07 0.07
-7.2: 0.08 0.01 0.00 0.02 0.00 0.04 0.04
-7.0: 0.08 0.01 0.00 0.02 0.00 0.04 0.04
-6.8: 0.33 0.06 0.00 0.09 0.00 0.17 0.16
-6.6: 0.30 0.06 0.00 0.08 0.00 0.15 0.15
-6.4: 0.28 0.05 0.00 0.07 0.00 0.15 0.13
-6.2: 0.44 0.08 0.01 0.11 0.00 0.24 0.20
-6.0: 0.46 0.09 0.01 0.11 0.00 0.22 0.24
-5.8: 0.39 0.08 0.01 0.08 0.00 0.20 0.19
-5.6: 0.30 0.06 0.02 0.05 0.00 0.18 0.12
-5.4: 0.07 0.02 0.00 0.01 0.00 0.04 0.04
-5.2: 0.27 0.07 0.04 0.00 0.00 0.17 0.10
-5.0: 0.33 0.09 0.04 0.00 0.01 0.21 0.12
-4.8: 0.52 0.13 0.09 0.01 0.01 0.33 0.19
-4.6: 0.68 0.18 0.08 0.01 0.02 0.39 0.29
-4.4: 0.75 0.21 0.05 0.01 0.02 0.40 0.35
-4.2: 0.74 0.22 0.05 0.01 0.02 0.36 0.38
-4.0: 0.78 0.23 0.04 0.01 0.02 0.38 0.39
-3.8: 0.86 0.27 0.04 0.01 0.02 0.43 0.43
-3.6: 0.94 0.30 0.05 0.01 0.02 0.46 0.48
-3.4: 0.94 0.31 0.05 0.01 0.02 0.44 0.50
-3.2: 0.95 0.32 0.06 0.01 0.02 0.47 0.48
-3.0: 0.96 0.33 0.06 0.01 0.02 0.47 0.49
-2.8: 0.94 0.33 0.06 0.01 0.01 0.48 0.47
-2.6: 1.08 0.39 0.08 0.01 0.01 0.55 0.53
-2.4: 1.15 0.41 0.10 0.01 0.01 0.60 0.55
-2.2: 1.06 0.39 0.09 0.01 0.01 0.55 0.51
-2.0: 0.97 0.36 0.09 0.01 0.01 0.52 0.45
-1.8: 1.06 0.38 0.10 0.02 0.01 0.56 0.50
-1.6: 1.16 0.36 0.20 0.04 0.02 0.61 0.54
-1.4: 1.01 0.27 0.23 0.05 0.02 0.59 0.42
-1.2: 0.69 0.16 0.15 0.06 0.02 0.41 0.28
-1.0: 0.62 0.12 0.15 0.06 0.02 0.36 0.26
-0.8: 0.55 0.06 0.29 0.02 0.01 0.25 0.29
-0.6: 0.86 0.07 0.52 0.03 0.01 0.33 0.53
-0.4: 0.51 0.04 0.32 0.01 0.01 0.18 0.33
-0.2: 0.26 0.02 0.16 0.01 0.00 0.12 0.13
0.0: 0.20 0.02 0.11 0.01 0.00 0.10 0.10
0.2: 0.01 0.00 0.01 0.00 0.00 0.01 0.01
1.4: 0.11 0.00 0.09 0.00 0.00 0.00 0.11
1.6: 0.21 0.01 0.16 0.00 0.00 0.00 0.21
1.8: 0.10 0.01 0.07 0.00 0.00 0.00 0.10
2.0: 0.23 0.01 0.17 0.00 0.00 0.00 0.23
2.2: 0.10 0.01 0.07 0.00 0.00 0.00 0.09
2.4: 0.19 0.02 0.06 0.07 0.00 0.11 0.07
2.6: 0.48 0.06 0.15 0.20 0.01 0.24 0.25
2.8: 0.28 0.03 0.08 0.13 0.00 0.13 0.15
3.0: 0.05 0.01 0.01 0.02 0.00 0.02 0.03
3.4: 0.03 0.00 0.00 0.00 0.00 0.02 0.01
3.6: 0.22 0.01 0.03 0.02 0.03 0.11 0.11
3.8: 0.28 0.02 0.03 0.05 0.03 0.14 0.14
4.0: 0.33 0.03 0.02 0.09 0.03 0.17 0.16
4.2: 0.47 0.04 0.03 0.10 0.05 0.24 0.23
4.4: 0.41 0.04 0.02 0.09 0.05 0.20 0.21
4.6: 0.38 0.03 0.01 0.09 0.04 0.19 0.19
4.8: 0.41 0.04 0.01 0.11 0.05 0.21 0.20
5.0: 0.41 0.04 0.01 0.11 0.05 0.21 0.21
5.2: 0.40 0.04 0.01 0.09 0.05 0.21 0.19
5.4: 0.35 0.03 0.01 0.06 0.04 0.19 0.16
5.6: 0.38 0.03 0.01 0.06 0.05 0.19 0.19
5.8: 0.35 0.03 0.00 0.04 0.05 0.17 0.19
6.0: 0.26 0.02 0.00 0.02 0.03 0.13 0.14
6.2: 0.31 0.02 0.00 0.02 0.04 0.16 0.16
6.4: 0.36 0.03 0.00 0.01 0.05 0.19 0.17
6.6: 0.45 0.03 0.00 0.02 0.06 0.23 0.21
6.8: 0.52 0.04 0.01 0.02 0.07 0.27 0.26
7.0: 0.53 0.03 0.01 0.02 0.07 0.27 0.26
7.2: 0.55 0.03 0.01 0.02 0.06 0.27 0.27
7.4: 0.62 0.04 0.01 0.02 0.07 0.31 0.32
7.6: 0.56 0.03 0.01 0.02 0.06 0.27 0.29

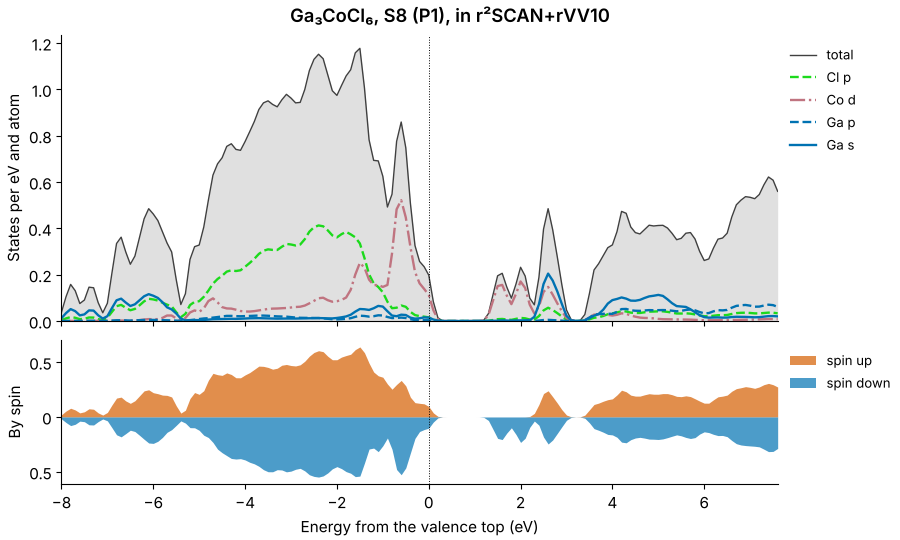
Density of states of S8, smeared by 0.1 eV. The gap on the k-mesh is 1.45 eV. The valence top has most weight on Co d, and the conduction bottom on Co d. No bands along a path were calculated for this cell of 40 atoms.
